# The electronic structure of Al5Bi2Cl21, state by state (part 2 of 2)

The nominal charges in Al5Bi2Cl21 are Al +3, Bi +3 and Cl -1. A search with a learned interatomic potential found its low states, of which a few were chosen to stand for the rest. The states were relaxed in DFT (VASP 6.6.1, r²SCAN+rVV10, PAW, a cutoff of 600 eV, no spin-orbit coupling and no U), keeping their symmetry. They were picked by the potential's energies, as the lowest states of the close polymorphs and of some unlike ones, with samples of the orderings, so some low states are left out. The relaxations used a coarser k-mesh than the final energies and bands. A structure is given by its space group, its conventional cell in Å and degrees, and one atom of each site, with its Wyckoff position and fractional coordinates. Wave vectors and meshes refer to the primitive cell that was calculated, which isn't always the one printed. An atom's neighbours are those within 1.2 times the distance of its nearest, with each distance scaled by the two atoms' covalent radii, and any within the sum of those radii.

F2-22, an ordering of polymorph F2, has 56 atoms in the cell that was calculated.
Its relaxation, from the learned potential's structure, with the volume in Å³/atom, the pressure in GPa, the largest force in eV/Å and the energy in meV/atom above the last step's:
24.873 +4.30 5.027 +254.40
25.347 +3.97 4.977 +253.46
25.484 +3.34 4.137 +182.68
25.224 +3.16 3.670 +147.44
25.342 +2.59 3.081 +108.73
25.096 +2.35 2.626 +82.77
25.156 +1.98 2.158 +60.38
25.042 +1.75 1.808 +44.19
25.152 +1.38 1.405 +29.39
24.969 +1.08 1.231 +18.11
25.022 +0.80 0.862 +11.58
25.114 +0.54 0.547 +7.67
25.117 +0.26 0.430 +5.78
24.960 +0.15 0.392 +6.22
25.009 +0.03 0.273 +4.57
25.015 +0.02 0.267 +3.80
24.857 +0.18 0.271 +4.26
25.079 +0.10 0.250 +4.08
24.928 +0.16 0.323 +3.58
24.893 +0.24 0.361 +2.84
24.869 +0.09 0.241 +2.73
24.896 +0.10 0.336 +2.84
24.909 +0.07 0.204 +1.96
24.874 +0.12 0.228 +1.42
24.794 +0.19 0.248 +1.58
24.769 +0.11 0.153 +0.86
24.753 +0.08 0.217 +1.32
24.750 +0.10 0.145 +0.70
24.763 +0.11 0.231 +0.77
24.694 +0.11 0.156 +0.87
24.783 +0.05 0.195 +0.83
24.748 +0.07 0.218 +0.75
24.741 +0.11 0.185 +0.63
24.747 +0.07 0.204 +0.74
24.759 +0.05 0.146 +0.45
24.772 +0.08 0.129 +0.39
24.709 +0.12 0.132 +0.36
24.761 +0.06 0.102 +0.28
24.756 +0.08 0.138 +0.27
24.753 +0.07 0.119 +0.24
24.744 +0.09 0.100 +0.17
24.744 +0.08 0.100 +0.12
25.219 -0.21 0.099 +0.54
24.730 +0.09 0.007 0.00
Relaxed:
P1; a 10.970, b 11.018, c 12.244, α 105.5, β 98.1, γ 98.6
Al 0.835 0.089 0.794
Al 0.365 0.354 0.926
Al 0.056 0.365 0.932
Al 0.973 0.646 0.076
Al 0.503 0.925 0.214
Al 0.192 0.924 0.210
Al 0.223 0.771 0.634
Al 0.103 0.202 0.351
Al 0.308 0.488 0.491
Al 0.920 0.807 0.652
Bi 0.481 0.062 0.778
Bi 0.626 0.636 0.074
Bi 0.765 0.204 0.362
Bi 0.658 0.523 0.508
Cl 0.950 0.080 0.413
Cl 0.088 0.902 0.588
Cl 0.221 0.472 0.872
Cl 0.037 0.792 0.260
Cl 0.641 0.808 0.282
Cl 0.991 0.223 0.746
Cl 0.458 0.379 0.554
Cl 0.688 0.202 0.735
Cl 0.926 0.502 0.890
Cl 0.553 0.067 0.400
Cl 0.238 0.071 0.395
Cl 0.523 0.469 0.864
Cl 0.054 0.676 0.699
Cl 0.316 0.212 0.741
Cl 0.464 0.784 0.027
Cl 0.155 0.348 0.536
Cl 0.818 0.381 0.573
Cl 0.129 0.778 0.026
Cl 0.683 0.971 0.860
Cl 0.830 0.764 0.020
Cl 0.062 0.058 0.165
Cl 0.762 0.696 0.717
Cl 0.349 0.631 0.677
Cl 0.662 0.040 0.153
Cl 0.200 0.245 0.984
Cl 0.356 0.036 0.153
Cl 0.628 0.365 0.292
Cl 0.295 0.905 0.823
Cl 0.974 0.957 0.834
Cl 0.257 0.340 0.308
Cl 0.822 0.529 0.143
Cl 0.958 0.314 0.287
Cl 0.166 0.617 0.452
Cl 0.898 0.233 0.978
Cl 0.501 0.229 0.987
Cl 0.849 0.675 0.463
Cl 0.338 0.809 0.264
Cl 0.455 0.611 0.427
Cl 0.792 0.947 0.609
Cl 0.424 0.491 0.113
Cl 0.106 0.510 0.116
Cl 0.378 0.885 0.570
Al has 6 Cl at 2.31–2.35 Å; Bi has 6 Cl at 2.68–2.75 Å.
By those neighbours, the Al polyhedra share edges with one another and form chains; the Bi polyhedra share edges with one another and form isolated groups. All the bonds between cations and anions together form sheets.

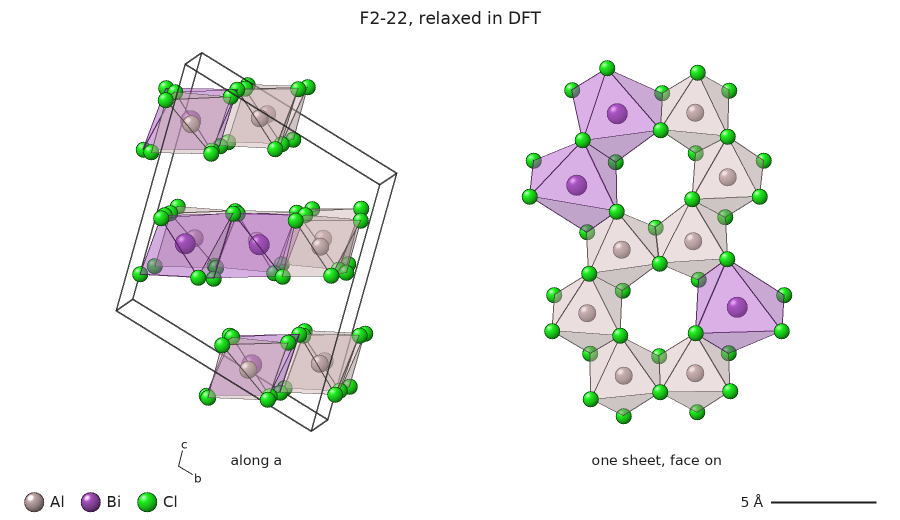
F2-22, relaxed in DFT, seen along a (left) and as one sheet, face on (right), with its conventional cell outlined. Polyhedra are drawn round Al and Bi.

Volume 24.73 Å³/atom. Energy +3.7 meV/atom above DFT's lowest, where the learned potential had +3.3 above its own lowest of these.
On the final k-mesh, 2×3×2, the largest force is 0.018 eV/Å.
The gap is 4.05 eV, and the smallest direct one 4.18 eV.
The valence top lies at k = (0.500, 0.000, 0.000) in the calculated cell's axes, and is 77% Cl p and 22% Bi s. Its inverse masses along x, y and z are 1.34, 0.32 and 0.19 per electron mass.
The conduction bottom lies at k = (0.000, 0.333, 0.000) in the calculated cell's axes, and is 68% Bi p, 23% Cl p and 6% Cl s. Its inverse masses along x, y and z are 0.71, 0.27 and 0.13 per electron mass.
The relaxation and the bands in r²SCAN+rVV10 took 13761 s on 60 CPU cores (Intel(R) Xeon(R) Processor).
In our DFT code, on that code's own k-mesh, r²SCAN without rVV10 gives a gap of 4.05 eV and the hybrid with 30.7% exact exchange 5.96 eV. That share is 1/ε∞, with ε∞ = 3.25 from r²SCAN's linear response for F1-1, since this one's own ε∞ wasn't calculated. Adding the shift gives 5.96 eV.
The density of states per eV and atom, smeared by 0.1 eV, against the energy in eV from the valence top. An orbital's share counts only what lies in the atoms' spheres. Energies with no states are left out. Columns: total, Al s, Al p, Bi s, Bi p, Cl p.
-5.8: 0.10 0.01 0.00 0.00 0.00 0.02
-5.6: 0.31 0.04 0.00 0.00 0.00 0.07
-5.4: 0.23 0.03 0.00 0.00 0.00 0.05
-5.2: 0.27 0.03 0.00 0.00 0.00 0.06
-5.0: 0.34 0.04 0.00 0.00 0.00 0.08
-4.8: 0.35 0.04 0.00 0.00 0.00 0.09
-4.6: 0.15 0.02 0.00 0.00 0.00 0.04
-4.4: 0.15 0.00 0.00 0.00 0.00 0.04
-4.2: 0.72 0.00 0.03 0.00 0.02 0.21
-4.0: 0.92 0.00 0.03 0.00 0.03 0.27
-3.8: 0.85 0.00 0.03 0.00 0.03 0.25
-3.6: 0.82 0.00 0.02 0.00 0.03 0.25
-3.4: 0.84 0.00 0.02 0.00 0.03 0.26
-3.2: 0.71 0.00 0.02 0.00 0.02 0.23
-3.0: 0.62 0.00 0.02 0.00 0.02 0.21
-2.8: 0.55 0.00 0.01 0.00 0.01 0.19
-2.6: 0.59 0.00 0.01 0.00 0.01 0.21
-2.4: 0.71 0.00 0.01 0.00 0.01 0.25
-2.2: 0.79 0.00 0.01 0.00 0.01 0.29
-2.0: 1.16 0.00 0.01 0.00 0.01 0.44
-1.8: 1.36 0.00 0.01 0.00 0.01 0.54
-1.6: 1.43 0.00 0.01 0.00 0.01 0.58
-1.4: 1.62 0.00 0.01 0.00 0.00 0.68
-1.2: 1.65 0.00 0.01 0.00 0.00 0.70
-1.0: 1.45 0.00 0.00 0.00 0.00 0.62
-0.8: 1.77 0.00 0.00 0.00 0.00 0.78
-0.6: 1.20 0.00 0.00 0.00 0.00 0.54
-0.4: 0.18 0.00 0.00 0.01 0.00 0.08
-0.2: 0.44 0.00 0.00 0.06 0.00 0.18
0.0: 0.20 0.00 0.00 0.03 0.00 0.08
0.2: 0.01 0.00 0.00 0.00 0.00 0.00
4.0: 0.13 0.00 0.00 0.00 0.05 0.02
4.2: 0.39 0.00 0.00 0.00 0.15 0.05
4.4: 0.40 0.00 0.00 0.00 0.15 0.05
4.6: 0.45 0.00 0.00 0.00 0.17 0.06
4.8: 0.22 0.00 0.00 0.00 0.08 0.03
5.0: 0.32 0.01 0.00 0.00 0.12 0.05
5.2: 0.10 0.00 0.00 0.00 0.04 0.01
5.4: 0.14 0.00 0.00 0.00 0.05 0.02
5.6: 0.08 0.02 0.00 0.00 0.00 0.01
5.8: 0.48 0.12 0.00 0.00 0.01 0.07
6.0: 0.59 0.15 0.00 0.00 0.01 0.09
6.2: 0.44 0.11 0.00 0.00 0.01 0.07
6.4: 0.19 0.05 0.00 0.00 0.00 0.03
6.6: 0.01 0.00 0.00 0.00 0.00 0.00
7.6: 0.13 0.00 0.01 0.00 0.00 0.00
7.8: 0.37 0.00 0.04 0.00 0.00 0.01
8.0: 0.56 0.00 0.05 0.00 0.00 0.02
8.2: 0.70 0.00 0.06 0.00 0.01 0.03
8.4: 0.73 0.00 0.06 0.00 0.01 0.03
8.6: 0.87 0.00 0.07 0.00 0.01 0.04
8.8: 0.94 0.00 0.07 0.00 0.01 0.05
9.0: 0.94 0.00 0.07 0.00 0.01 0.05
9.2: 1.00 0.00 0.07 0.00 0.01 0.06
9.4: 1.09 0.00 0.07 0.00 0.01 0.07

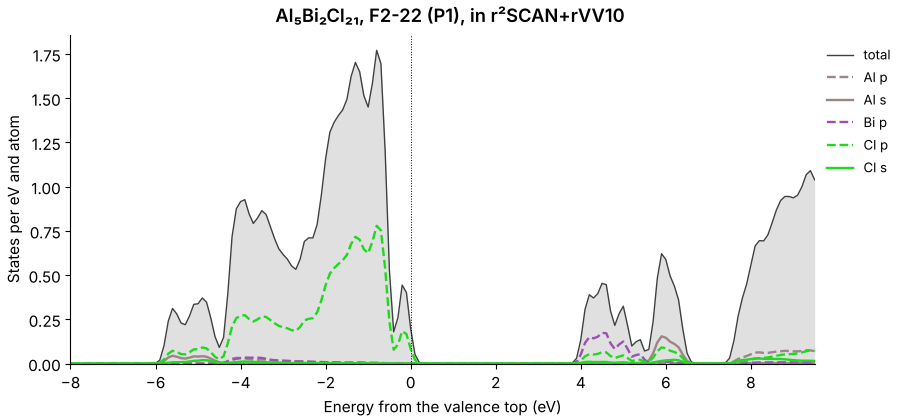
Density of states of F2-22, smeared by 0.1 eV. The gap on the k-mesh is 4.05 eV. The valence top has most weight on Cl p, and the conduction bottom on Bi p. No bands along a path were calculated for this cell of 56 atoms.

F2-51, an ordering of polymorph F2, has 56 atoms in the cell that was calculated.
Relaxed:
P1; a 9.446, b 10.903, c 14.171, α 99.4, β 95.5, γ 101.3
Al 0.908 0.195 0.205
Al 0.949 0.520 0.223
Al 0.624 0.968 0.064
Al 0.341 0.032 0.921
Al 0.061 0.486 0.776
Al 0.063 0.805 0.779
Al 0.796 0.229 0.653
Al 0.233 0.746 0.365
Al 0.794 0.910 0.650
Al 0.516 0.682 0.508
Bi 0.656 0.635 0.083
Bi 0.340 0.375 0.925
Bi 0.517 0.339 0.504
Bi 0.201 0.080 0.345
Cl 0.954 0.090 0.623
Cl 0.062 0.867 0.401
Cl 0.469 0.795 0.102
Cl 0.247 0.972 0.759
Cl 0.235 0.365 0.739
Cl 0.721 0.032 0.227
Cl 0.684 0.558 0.474
Cl 0.776 0.350 0.250
Cl 0.439 0.081 0.084
Cl 0.952 0.406 0.617
Cl 0.962 0.782 0.619
Cl 0.447 0.444 0.116
Cl 0.387 0.919 0.326
Cl 0.795 0.654 0.265
Cl 0.156 0.539 0.937
Cl 0.690 0.858 0.488
Cl 0.700 0.175 0.492
Cl 0.167 0.857 0.940
Cl 0.082 0.365 0.178
Cl 0.173 0.156 0.955
Cl 0.895 0.932 0.810
Cl 0.410 0.270 0.313
Cl 0.418 0.634 0.345
Cl 0.905 0.308 0.811
Cl 0.795 0.848 0.028
Cl 0.903 0.625 0.806
Cl 0.622 0.349 0.689
Cl 0.136 0.682 0.201
Cl 0.062 0.060 0.164
Cl 0.610 0.742 0.670
Cl 0.504 0.203 0.886
Cl 0.648 0.053 0.692
Cl 0.335 0.799 0.526
Cl 0.793 0.148 0.045
Cl 0.856 0.490 0.060
Cl 0.297 0.156 0.535
Cl 0.209 0.662 0.736
Cl 0.353 0.511 0.543
Cl 0.001 0.225 0.368
Cl 0.559 0.558 0.894
Cl 0.522 0.916 0.903
Cl 0.065 0.566 0.383
Al has 6 Cl at 2.31–2.35 Å; Bi has 6 Cl at 2.68–2.73 Å.
By those neighbours, the Al polyhedra share edges with one another and form sheets; the Bi polyhedra share edges with one another and form isolated groups. All the bonds between cations and anions together form sheets.
Volume 24.98 Å³/atom. Energy +6.4 meV/atom above DFT's lowest, where the learned potential had +4.8 above its own lowest of these.
On the final k-mesh, 3×2×2, the largest force is 0.029 eV/Å.
The gap is 4.13 eV, and the smallest direct one 4.21 eV.
The valence top lies at k = (0.000, 0.500, 0.500) in the calculated cell's axes, and is 74% Cl p and 25% Bi s. Its inverse masses along x, y and z are 0.05, 0.53 and 0.15 per electron mass.
The conduction bottom lies at k = (0.333, 0.000, 0.500) in the calculated cell's axes, and is 70% Bi p, 21% Cl p and 7% Cl s. Its inverse masses along x, y and z are 0.21, 0.68 and 0.15 per electron mass.
The relaxation and the bands in r²SCAN+rVV10 took 13632 s on 60 CPU cores (Intel(R) Xeon(R) Processor).
In our DFT code, on that code's own k-mesh, r²SCAN without rVV10 gives a gap of 4.15 eV and the hybrid with 30.7% exact exchange 6.03 eV. That share is 1/ε∞, with ε∞ = 3.25 from r²SCAN's linear response for F1-1, since this one's own ε∞ wasn't calculated. Adding the shift gives 6.01 eV.

F3-1, one ordering of polymorph F3, has 56 atoms in the cell that was calculated.
Its relaxation, from the learned potential's structure, with the volume in Å³/atom, the pressure in GPa, the largest force in eV/Å and the energy in meV/atom above the last step's:
24.587 +0.87 0.246 +1.35
25.066 +0.55 0.244 +1.33
24.831 +0.10 0.062 +0.07
24.778 +0.07 0.014 0.00
Relaxed:
P-1; a 10.561, b 11.645, c 13.907, α 70.6, β 68.0, γ 63.2
Al 2i 0.487 0.394 0.805
Al 2i 0.269 0.658 0.664
Al 2i 0.051 0.133 0.935
Al 2i 0.814 0.392 0.799
Al 2i 0.620 0.868 0.065
Bi 2i 0.324 0.973 0.513
Bi 2i 0.924 0.683 0.631
Cl 2i 0.424 0.250 0.764
Cl 2i 0.326 0.806 0.704
Cl 2i 0.021 0.797 0.711
Cl 2i 0.245 0.544 0.838
Cl 2i 0.510 0.512 0.632
Cl 2i 0.733 0.257 0.765
Cl 2i 0.990 0.986 0.895
Cl 2i 0.868 0.549 0.830
Cl 2i 0.565 0.521 0.850
Cl 2i 0.807 0.280 0.973
Cl 2i 0.060 0.251 0.764
Cl 2i 0.303 0.006 0.886
Cl 2i 0.302 0.761 0.488
Cl 2i 0.149 0.512 0.379
Cl 2i 0.794 0.482 0.380
Cl 2i 0.040 0.129 0.557
Cl 2i 0.345 0.128 0.314
Cl 2i 0.623 0.851 0.437
Cl 2i 0.561 0.721 0.024
Cl 2i 0.129 0.260 0.982
Cl 2i 0.372 0.012 0.104
Al has 6 Cl at 2.29–2.35 Å; Bi has 6 Cl at 2.66–2.83 Å.
By those neighbours, the Al polyhedra share edges with one another and form chains; the Bi polyhedra share edges with one another and form isolated groups. All the bonds between cations and anions together form sheets.

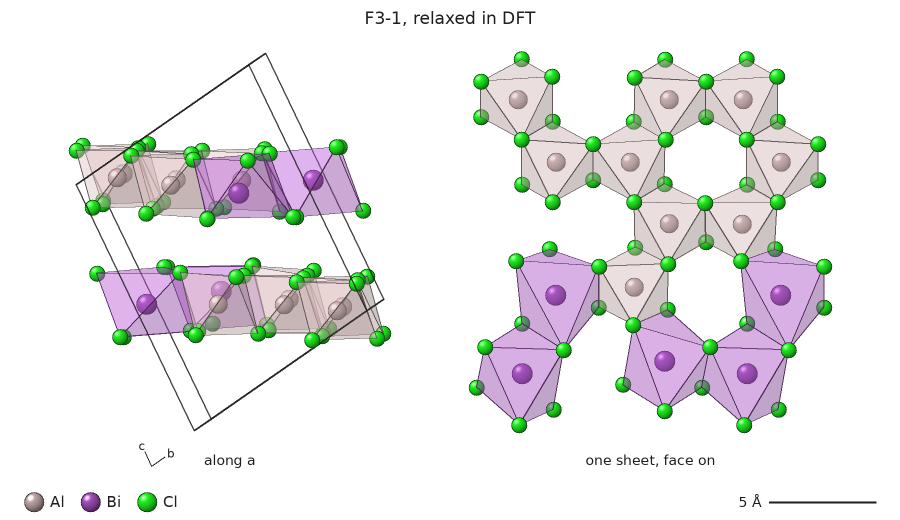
F3-1, relaxed in DFT, seen along a (left) and as one sheet, face on (right), with its conventional cell outlined. Polyhedra are drawn round Al and Bi.

Volume 24.78 Å³/atom. Energy +2.5 meV/atom above DFT's lowest, where the learned potential had +1.0 above its own lowest of these.
On the final k-mesh, 3×3×2, the largest force is 0.013 eV/Å.
The gap is 3.86 eV, and the smallest direct one 3.92 eV.
The valence top lies at k = (-0.333, 0.333, 0.000) in the calculated cell's axes, and is 74% Cl p and 26% Bi s. Its inverse masses along x, y and z are 0.37, 0.16 and 0.03 per electron mass.
The conduction bottom lies at k = (0.000, 0.000, 0.500) in the calculated cell's axes, and is 70% Bi p, 21% Cl p and 7% Cl s. Its inverse masses along x, y and z are 0.70, 0.15 and 0.08 per electron mass.
The relaxation and the bands in r²SCAN+rVV10 took 51.88 CPU core-hours.
In our DFT code, on that code's own k-mesh, r²SCAN without rVV10 gives a gap of 3.88 eV and the hybrid with 30.7% exact exchange 5.74 eV. That share is 1/ε∞, with ε∞ = 3.25 from r²SCAN's linear response for F1-1, since this one's own ε∞ wasn't calculated. Adding the shift gives 5.73 eV.
The density of states per eV and atom, smeared by 0.1 eV, against the energy in eV from the valence top. An orbital's share counts only what lies in the atoms' spheres. Energies with no states are left out. Columns: total, Al s, Cl p, Bi s, Bi p.
-6.0: 0.01 0.00 0.00 0.00 0.00
-5.8: 0.13 0.02 0.03 0.00 0.00
-5.6: 0.27 0.04 0.06 0.00 0.00
-5.4: 0.24 0.03 0.06 0.00 0.00
-5.2: 0.18 0.02 0.04 0.00 0.00
-5.0: 0.27 0.03 0.06 0.00 0.00
-4.8: 0.39 0.04 0.10 0.00 0.00
-4.6: 0.26 0.03 0.07 0.00 0.00
-4.4: 0.10 0.00 0.03 0.00 0.00
-4.2: 0.59 0.00 0.18 0.00 0.01
-4.0: 0.76 0.00 0.22 0.00 0.02
-3.8: 0.82 0.00 0.24 0.00 0.03
-3.6: 0.80 0.00 0.24 0.00 0.03
-3.4: 0.92 0.00 0.29 0.00 0.03
-3.2: 0.75 0.00 0.24 0.00 0.03
-3.0: 0.65 0.00 0.21 0.00 0.02
-2.8: 0.61 0.00 0.20 0.00 0.02
-2.6: 0.53 0.00 0.18 0.00 0.02
-2.4: 0.59 0.00 0.21 0.00 0.01
-2.2: 0.78 0.00 0.28 0.00 0.01
-2.0: 0.95 0.00 0.36 0.00 0.01
-1.8: 1.32 0.00 0.52 0.00 0.01
-1.6: 1.42 0.00 0.57 0.00 0.00
-1.4: 1.58 0.00 0.65 0.00 0.00
-1.2: 1.74 0.00 0.73 0.00 0.00
-1.0: 1.64 0.00 0.70 0.00 0.00
-0.8: 1.44 0.00 0.63 0.00 0.00
-0.6: 1.49 0.00 0.67 0.01 0.00
-0.4: 0.56 0.00 0.25 0.01 0.00
-0.2: 0.40 0.00 0.17 0.05 0.00
0.0: 0.26 0.00 0.11 0.04 0.00
0.2: 0.01 0.00 0.01 0.00 0.00
3.8: 0.06 0.00 0.01 0.00 0.02
4.0: 0.19 0.00 0.02 0.00 0.07
4.2: 0.26 0.00 0.03 0.00 0.10
4.4: 0.32 0.00 0.04 0.00 0.12
4.6: 0.23 0.00 0.03 0.00 0.09
4.8: 0.23 0.00 0.03 0.00 0.09
5.0: 0.53 0.00 0.08 0.00 0.21
5.2: 0.15 0.00 0.02 0.00 0.06
5.4: 0.11 0.00 0.02 0.00 0.05
5.6: 0.11 0.01 0.02 0.00 0.02
5.8: 0.38 0.10 0.06 0.00 0.00
6.0: 0.44 0.11 0.07 0.00 0.01

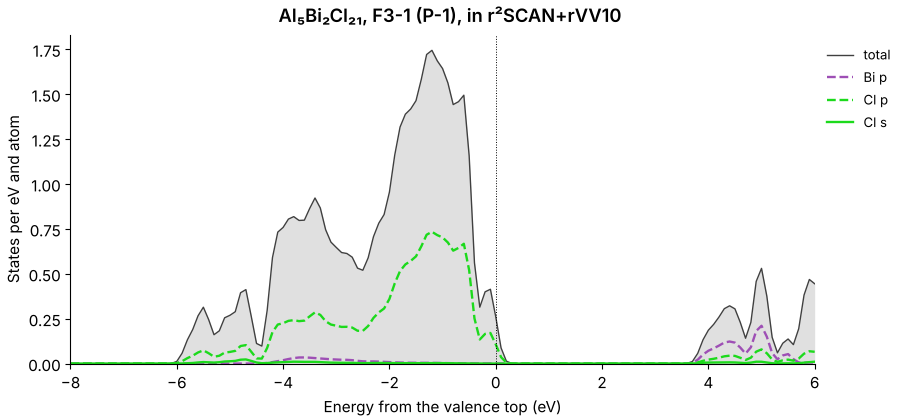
Density of states of F3-1, smeared by 0.1 eV. The gap on the k-mesh is 3.86 eV. The valence top has most weight on Cl p, and the conduction bottom on Bi p. No bands along a path were calculated for this cell of 56 atoms.

F3-16, an ordering of polymorph F3, has 56 atoms in the cell that was calculated.
Relaxed:
P1; a 10.802, b 11.879, c 13.754, α 67.9, β 67.1, γ 63.0
Al 0.238 0.195 0.151
Al 0.756 0.755 0.873
Al 0.694 0.469 0.014
Al 0.486 0.936 0.280
Al 0.171 0.114 0.695
Al 0.917 0.195 0.152
Al 0.805 0.934 0.283
Al 0.025 0.658 0.424
Al 0.944 0.381 0.559
Al 0.634 0.359 0.574
Bi 0.351 0.484 0.996
Bi 0.088 0.806 0.845
Bi 0.512 0.073 0.736
Bi 0.373 0.649 0.431
Cl 0.081 0.657 0.051
Cl 0.482 0.068 0.105
Cl 0.162 0.067 0.109
Cl 0.265 0.313 0.971
Cl 0.287 0.338 0.197
Cl 0.449 0.593 0.074
Cl 0.785 0.802 0.459
Cl 0.185 0.246 0.518
Cl 0.880 0.249 0.514
Cl 0.966 0.515 0.384
Cl 0.993 0.528 0.598
Cl 0.083 0.784 0.481
Cl 0.511 0.872 0.924
Cl 0.934 0.327 0.976
Cl 0.635 0.339 0.962
Cl 0.715 0.599 0.838
Cl 0.753 0.615 0.046
Cl 0.795 0.901 0.920
Cl 0.241 0.064 0.325
Cl 0.645 0.480 0.393
Cl 0.267 0.528 0.369
Cl 0.438 0.796 0.229
Cl 0.457 0.816 0.458
Cl 0.561 0.063 0.324
Cl 0.934 0.254 0.736
Cl 0.370 0.661 0.795
Cl 0.005 0.643 0.810
Cl 0.111 0.979 0.647
Cl 0.141 0.992 0.875
Cl 0.235 0.241 0.746
Cl 0.681 0.342 0.190
Cl 0.043 0.787 0.249
Cl 0.731 0.818 0.227
Cl 0.855 0.060 0.108
Cl 0.869 0.068 0.327
Cl 0.993 0.313 0.205
Cl 0.392 0.481 0.630
Cl 0.768 0.879 0.693
Cl 0.412 0.980 0.644
Cl 0.584 0.213 0.532
Cl 0.621 0.233 0.751
Cl 0.698 0.497 0.612
Al has 6 Cl at 2.31–2.36 Å; Bi has 6 Cl at 2.67–2.79 Å.
By those neighbours, the Al polyhedra share edges with one another and form chains; the Bi polyhedra share edges with one another and form isolated groups. All the bonds between cations and anions together form sheets.
Volume 25.10 Å³/atom. Energy +5.5 meV/atom above DFT's lowest, where the learned potential had +4.5 above its own lowest of these.
On the final k-mesh, 3×3×2, the largest force is 0.040 eV/Å.
The gap is 4.02 eV, and the smallest direct one 4.05 eV.
The valence top lies at k = (0.333, 0.333, 0.000) in the calculated cell's axes, and is 76% Cl p and 24% Bi s. Its inverse masses along x, y and z are 0.74, 0.19 and 0.10 per electron mass.
The conduction bottom lies at k = (0.000, 0.000, 0.500) in the calculated cell's axes, and is 68% Bi p, 23% Cl p and 6% Cl s. Its inverse masses along x, y and z are 0.62, -0.04 and 0.02 per electron mass.
The relaxation and the bands in r²SCAN+rVV10 took 4406 s on 60 CPU cores (Intel(R) Xeon(R) Processor).
In our DFT code, on that code's own k-mesh, r²SCAN without rVV10 gives a gap of 4.03 eV and the hybrid with 30.7% exact exchange 5.93 eV. That share is 1/ε∞, with ε∞ = 3.25 from r²SCAN's linear response for F1-1, since this one's own ε∞ wasn't calculated. Adding the shift gives 5.92 eV.

F3-2, an ordering of polymorph F3, has 56 atoms in the cell that was calculated.
Its relaxation, from the learned potential's structure, with the volume in Å³/atom, the pressure in GPa, the largest force in eV/Å and the energy in meV/atom above the last step's:
24.455 +0.87 0.159 +0.93
24.947 +0.51 0.160 +0.93
24.664 +0.10 0.015 0.00
Relaxed:
C2; a 19.121, b 10.673, c 15.669, α 90.0, β 120.2, γ 90.0
Al 4c 0.067 0.091 0.869
Al 4c 0.134 0.245 0.731
Al 2a 0.000 0.592 0.000
Al 4c 0.063 0.769 0.867
Al 4c 0.204 0.109 0.591
Al 2a 0.000 0.264 0.000
Bi 4c 0.122 0.591 0.704
Bi 4c 0.208 0.766 0.549
Cl 4c 0.970 0.246 0.837
Cl 4c 0.232 0.099 0.754
Cl 4c 0.229 0.404 0.774
Cl 4c 0.166 0.237 0.895
Cl 4c 0.039 0.091 0.706
Cl 4c 0.973 0.934 0.838
Cl 4c 0.704 0.269 0.370
Cl 4c 0.970 0.391 0.312
Cl 4c 0.897 0.248 0.433
Cl 4c 0.693 0.967 0.376
Cl 4c 0.402 0.244 0.970
Cl 4c 0.162 0.621 0.892
Cl 4c 0.159 0.927 0.910
Cl 4c 0.968 0.611 0.837
Cl 4c 0.407 0.928 0.961
Cl 4c 0.901 0.581 0.486
Cl 4c 0.893 0.948 0.456
Cl 4c 0.167 0.119 0.424
Cl 4c 0.600 0.615 0.032
Cl 4c 0.019 0.774 0.700
Cl 4c 0.251 0.735 0.740
Al has 6 Cl at 2.31–2.35 Å; Bi has 6 Cl at 2.67–2.78 Å.
By those neighbours, the Al polyhedra share edges with one another and form chains; the Bi polyhedra share edges with one another and form isolated groups. All the bonds between cations and anions together form sheets.

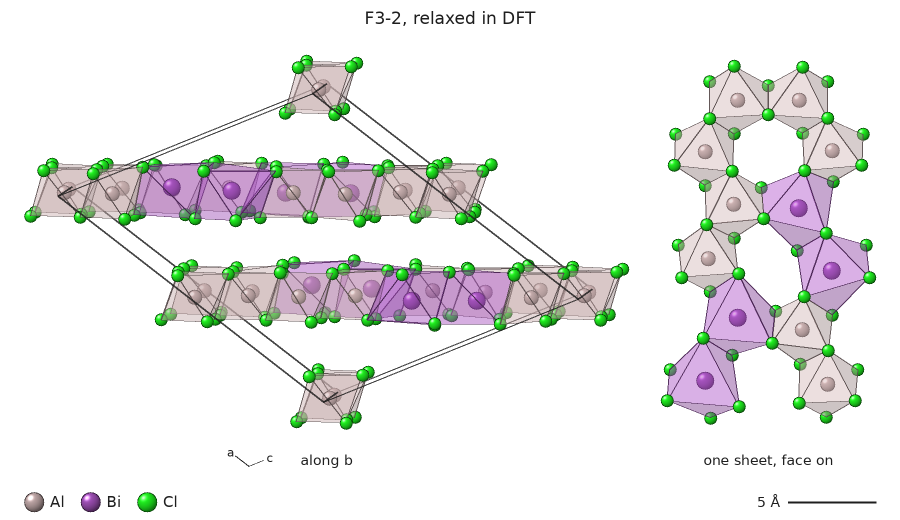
F3-2, relaxed in DFT, seen along b (left) and as one sheet, face on (right), with its conventional cell outlined. Polyhedra are drawn round Al and Bi.

Volume 24.66 Å³/atom. Energy +2.0 meV/atom above DFT's lowest, where the learned potential had +1.6 above its own lowest of these.
On the final k-mesh, 3×3×2, the largest force is 0.016 eV/Å.
The gap is 3.96 eV, and the smallest direct one 4.01 eV.
The valence top lies at k = (0.333, 0.333, 0.500) in the calculated cell's axes, and is 76% Cl p and 24% Bi s. Its inverse masses along x, y and z are 0.35, 0.36 and 0.01 per electron mass.
The conduction bottom lies at k = (0.000, 0.000, 0.500) in the calculated cell's axes, and is 70% Bi p, 22% Cl p and 6% Cl s. Its inverse masses along x, y and z are -0.01, 0.55 and 0.03 per electron mass.
The relaxation and the bands in r²SCAN+rVV10 took 67.27 CPU core-hours.
In our DFT code, on that code's own k-mesh, r²SCAN without rVV10 gives a gap of 4.00 eV and the hybrid with 30.7% exact exchange 5.90 eV. That share is 1/ε∞, with ε∞ = 3.25 from r²SCAN's linear response for F1-1, since this one's own ε∞ wasn't calculated. Adding the shift gives 5.86 eV.
The density of states per eV and atom, smeared by 0.1 eV, against the energy in eV from the valence top. An orbital's share counts only what lies in the atoms' spheres. Energies with no states are left out. Columns: total, Al s, Cl p, Bi s, Bi p.
-6.0: 0.01 0.00 0.00 0.00 0.00
-5.8: 0.14 0.02 0.03 0.00 0.00
-5.6: 0.25 0.04 0.06 0.00 0.00
-5.4: 0.24 0.03 0.06 0.00 0.00
-5.2: 0.25 0.03 0.06 0.00 0.00
-5.0: 0.27 0.03 0.07 0.00 0.00
-4.8: 0.41 0.05 0.10 0.00 0.00
-4.6: 0.20 0.02 0.05 0.00 0.00
-4.4: 0.12 0.00 0.03 0.00 0.00
-4.2: 0.66 0.00 0.20 0.00 0.02
-4.0: 0.82 0.00 0.24 0.00 0.03
-3.8: 0.84 0.00 0.25 0.00 0.03
-3.6: 0.80 0.00 0.24 0.00 0.03
-3.4: 0.89 0.00 0.28 0.00 0.03
-3.2: 0.75 0.00 0.24 0.00 0.02
-3.0: 0.63 0.00 0.21 0.00 0.02
-2.8: 0.60 0.00 0.20 0.00 0.02
-2.6: 0.49 0.00 0.17 0.00 0.01
-2.4: 0.64 0.00 0.23 0.00 0.01
-2.2: 0.85 0.00 0.31 0.00 0.01
-2.0: 1.03 0.00 0.39 0.00 0.01
-1.8: 1.33 0.00 0.53 0.00 0.01
-1.6: 1.47 0.00 0.60 0.00 0.00
-1.4: 1.66 0.00 0.69 0.00 0.00
-1.2: 1.66 0.00 0.70 0.00 0.00
-1.0: 1.53 0.00 0.66 0.00 0.00
-0.8: 1.58 0.00 0.69 0.00 0.00
-0.6: 1.37 0.00 0.61 0.00 0.00
-0.4: 0.35 0.00 0.16 0.01 0.00
-0.2: 0.40 0.00 0.17 0.05 0.00
0.0: 0.25 0.00 0.11 0.03 0.00
0.2: 0.01 0.00 0.00 0.00 0.00
3.8: 0.02 0.00 0.00 0.00 0.01
4.0: 0.18 0.00 0.02 0.00 0.07
4.2: 0.22 0.00 0.03 0.00 0.09
4.4: 0.25 0.00 0.03 0.00 0.10
4.6: 0.42 0.00 0.06 0.00 0.16
4.8: 0.47 0.00 0.07 0.00 0.18
5.0: 0.34 0.00 0.05 0.00 0.13
5.2: 0.23 0.00 0.04 0.00 0.09
5.4: 0.02 0.00 0.00 0.00 0.01
5.6: 0.07 0.02 0.01 0.00 0.00
5.8: 0.41 0.10 0.06 0.00 0.01
6.0: 0.53 0.13 0.08 0.00 0.01

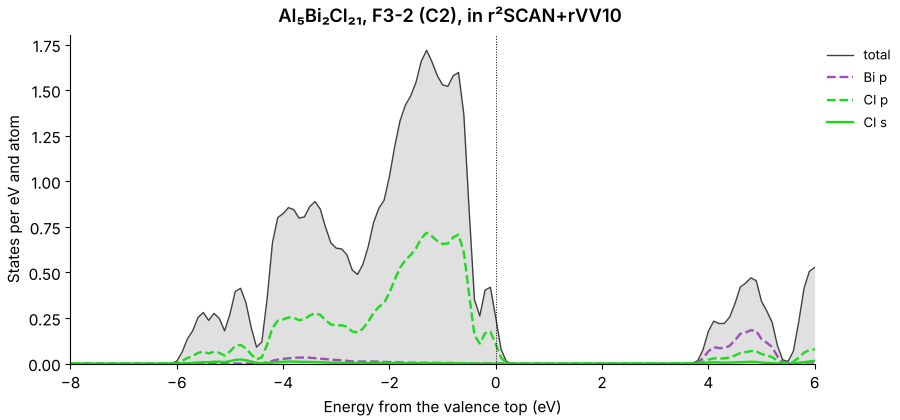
Density of states of F3-2, smeared by 0.1 eV. The gap on the k-mesh is 3.96 eV. The valence top has most weight on Cl p, and the conduction bottom on Bi p. No bands along a path were calculated for this cell of 56 atoms.

F3-35, an ordering of polymorph F3, has 56 atoms in the cell that was calculated.
The relaxation didn't finish. Its last structure:
P1; a 10.797, b 12.275, c 13.548, α 93.7, β 113.5, γ 116.1
Al 0.641 0.227 0.863
Al 0.386 0.790 0.149
Al 0.325 0.512 0.009
Al 0.090 0.067 0.280
Al 0.074 0.803 0.154
Al 0.965 0.240 0.866
Al 0.759 0.054 0.274
Al 0.501 0.617 0.563
Al 0.447 0.345 0.420
Al 0.194 0.631 0.566
Bi 0.673 0.513 0.007
Bi 0.252 0.929 0.715
Bi 0.885 0.928 0.714
Bi 0.796 0.344 0.422
Cl 0.913 0.671 0.972
Cl 0.462 0.099 0.919
Cl 0.774 0.116 0.914
Cl 0.792 0.358 0.048
Cl 0.513 0.339 0.804
Cl 0.503 0.629 0.948
Cl 0.688 0.744 0.512
Cl 0.249 0.209 0.459
Cl 0.568 0.227 0.480
Cl 0.598 0.481 0.601
Cl 0.344 0.478 0.380
Cl 0.386 0.741 0.515
Cl 0.577 0.908 0.097
Cl 0.129 0.379 0.048
Cl 0.445 0.393 0.065
Cl 0.476 0.649 0.190
Cl 0.224 0.648 0.969
Cl 0.268 0.914 0.103
Cl 0.485 0.091 0.680
Cl 0.014 0.520 0.625
Cl 0.306 0.505 0.612
Cl 0.359 0.767 0.750
Cl 0.088 0.758 0.510
Cl 0.089 0.050 0.639
Cl 0.280 0.208 0.238
Cl 0.893 0.679 0.211
Cl 0.204 0.691 0.212
Cl 0.214 0.949 0.331
Cl 0.959 0.928 0.101
Cl 0.943 0.166 0.217
Cl 0.158 0.375 0.827
Cl 0.660 0.741 0.748
Cl 0.042 0.807 0.790
Cl 0.074 0.112 0.915
Cl 0.814 0.117 0.679
Cl 0.832 0.353 0.816
Cl 0.029 0.498 0.381
Cl 0.573 0.929 0.327
Cl 0.895 0.944 0.326
Cl 0.913 0.187 0.457
Cl 0.647 0.178 0.218
Cl 0.630 0.464 0.363
Al has 6 Cl at 2.31–2.35 Å; Bi has 6 Cl at 2.68–2.75 Å.
By those neighbours, the Al polyhedra share edges with one another and form chains; the Bi polyhedra share edges with one another and form isolated groups. All the bonds between cations and anions together form sheets.
Volume 25.29 Å³/atom. Energy +6.7 meV/atom above DFT's lowest, where the learned potential had +6.0 above its own lowest of these.
On the final k-mesh, 3×2×2, the largest force is 0.058 eV/Å.
The gap is 4.02 eV, and the smallest direct one 4.08 eV.
The valence top lies at k = (0.333, 0.500, 0.000) in the calculated cell's axes, and is 74% Cl p and 26% Bi s. Its inverse masses along x, y and z are 0.50, 0.18 and 0.29 per electron mass.
The conduction bottom lies at k = (0.000, 0.500, 0.000) in the calculated cell's axes, and is 70% Bi p, 21% Cl p and 7% Cl s. Its inverse masses along x, y and z are 0.98, 0.38 and 0.05 per electron mass.
The relaxation and the bands in r²SCAN+rVV10 took 13541 s on 60 CPU cores (Intel(R) Xeon(R) Processor).
In our DFT code, on that code's own k-mesh, r²SCAN without rVV10 gives a gap of 4.02 eV and the hybrid with 30.7% exact exchange 5.91 eV. That share is 1/ε∞, with ε∞ = 3.25 from r²SCAN's linear response for F1-1, since this one's own ε∞ wasn't calculated. Adding the shift gives 5.91 eV.

S456, an ordered state, has 56 atoms in the cell that was calculated.
Relaxed:
P1; a 10.670, b 11.557, c 13.179, α 102.7, β 112.8, γ 99.4
Al 0.533 0.132 0.569
Al 0.210 0.129 0.566
Al 0.923 0.872 0.432
Al 0.601 0.878 0.433
Al 0.674 0.250 0.126
Al 0.356 0.268 0.129
Al 0.067 0.018 0.009
Al 0.737 0.988 0.994
Al 0.541 0.681 0.871
Al 0.145 0.783 0.892
Bi 0.175 0.428 0.727
Bi 0.790 0.449 0.706
Bi 0.325 0.572 0.283
Bi 0.948 0.561 0.279
Cl 0.507 0.355 0.063
Cl 0.413 0.577 0.942
Cl 0.639 0.265 0.752
Cl 0.807 0.737 0.244
Cl 0.488 0.745 0.243
Cl 0.323 0.260 0.754
Cl 0.888 0.106 0.939
Cl 0.995 0.295 0.770
Cl 0.058 0.012 0.616
Cl 0.214 0.396 0.071
Cl 0.818 0.372 0.073
Cl 0.694 0.017 0.618
Cl 0.270 0.810 0.806
Cl 0.373 0.015 0.613
Cl 0.457 0.755 0.486
Cl 0.575 0.101 0.942
Cl 0.210 0.121 0.945
Cl 0.070 0.744 0.484
Cl 0.962 0.527 0.614
Cl 0.771 0.772 0.492
Cl 0.786 0.381 0.315
Cl 0.964 0.855 0.823
Cl 0.629 0.842 0.812
Cl 0.474 0.401 0.314
Cl 0.359 0.233 0.505
Cl 0.160 0.459 0.367
Cl 0.197 0.164 0.186
Cl 0.383 0.582 0.688
Cl 0.634 0.561 0.602
Cl 0.826 0.128 0.178
Cl 0.760 0.988 0.384
Cl 0.511 0.145 0.177
Cl 0.603 0.847 0.036
Cl 0.066 0.261 0.517
Cl 0.677 0.260 0.517
Cl 0.234 0.900 0.070
Cl 0.113 0.675 0.198
Cl 0.929 0.906 0.068
Cl 0.084 0.605 0.909
Cl 0.444 0.995 0.382
Cl 0.074 0.989 0.381
Cl 0.717 0.599 0.908
Al has 4 to 6 Cl at 2.08–2.45 Å; Bi has 4 or 6 Cl at 2.46–2.89 Å.
By those neighbours, the Al polyhedra share edges with one another and form chains; the Bi polyhedra share corners and edges with one another and form isolated groups. All the bonds between cations and anions together form sheets.
Volume 25.10 Å³/atom. Energy +12.4 meV/atom above DFT's lowest, where the learned potential had +9.1 above its own lowest of these.
On the final k-mesh, 3×2×2, the largest force is 0.014 eV/Å.
The gap is 3.98 eV, and the smallest direct one 4.04 eV.
The valence top lies at k = (0.333, 0.500, 0.000) in the calculated cell's axes, and is 83% Cl p and 15% Bi s. Its inverse masses along x, y and z are 0.39, 0.03 and 0.02 per electron mass.
The conduction bottom lies at k = (0.000, 0.500, 0.500) in the calculated cell's axes, and is 70% Bi p, 21% Cl p and 7% Cl s. Its inverse masses along x, y and z are 0.90, 0.00 and 0.01 per electron mass.
The relaxation and the bands in r²SCAN+rVV10 took 50.47 CPU core-hours.
In our DFT code, on that code's own k-mesh, r²SCAN without rVV10 gives a gap of 3.97 eV and the hybrid with 30.7% exact exchange 5.94 eV. That share is 1/ε∞, with ε∞ = 3.25 from r²SCAN's linear response for F1-1, since this one's own ε∞ wasn't calculated. Adding the shift gives 5.95 eV.

S457, an ordered state, has 56 atoms in the cell that was calculated.
Relaxed:
P1; a 10.345, b 12.184, c 12.572, α 111.6, β 106.4, γ 92.0
Al 0.380 0.369 0.935
Al 0.050 0.375 0.938
Al 0.830 0.112 0.811
Al 0.499 0.108 0.809
Al 0.297 0.836 0.670
Al 0.695 0.159 0.340
Al 0.485 0.894 0.196
Al 0.155 0.900 0.200
Al 0.930 0.637 0.058
Al 0.598 0.635 0.059
Bi 0.931 0.815 0.663
Bi 0.722 0.473 0.445
Bi 0.304 0.512 0.523
Bi 0.083 0.207 0.380
Cl 0.834 0.265 0.276
Cl 0.783 0.545 0.122
Cl 0.912 0.272 0.999
Cl 0.214 0.701 0.471
Cl 0.860 0.665 0.432
Cl 0.550 0.265 0.996
Cl 0.303 0.987 0.134
Cl 0.235 0.288 0.008
Cl 0.367 0.993 0.861
Cl 0.530 0.267 0.285
Cl 0.174 0.368 0.296
Cl 0.999 0.011 0.876
Cl 0.742 0.721 0.989
Cl 0.687 0.025 0.880
Cl 0.785 0.612 0.672
Cl 0.004 0.028 0.157
Cl 0.628 0.007 0.149
Cl 0.466 0.731 0.717
Cl 0.196 0.458 0.868
Cl 0.166 0.735 0.739
Cl 0.377 0.314 0.537
Cl 0.430 0.743 0.004
Cl 0.064 0.752 0.004
Cl 0.752 0.306 0.537
Cl 0.644 0.203 0.748
Cl 0.072 0.435 0.554
Cl 0.560 0.044 0.388
Cl 0.880 0.479 0.874
Cl 0.513 0.477 0.872
Cl 0.229 0.029 0.398
Cl 0.105 0.933 0.613
Cl 0.887 0.080 0.413
Cl 0.005 0.792 0.245
Cl 0.322 0.209 0.751
Cl 0.969 0.216 0.752
Cl 0.656 0.788 0.249
Cl 0.499 0.566 0.422
Cl 0.335 0.796 0.250
Cl 0.465 0.528 0.120
Cl 0.758 0.963 0.617
Cl 0.427 0.955 0.620
Cl 0.104 0.537 0.121
Al has 6 Cl at 2.27–2.42 Å; Bi has 5 to 7 Cl at 2.60–3.04 Å.
By those neighbours, the Al polyhedra share edges with one another and form chains; the Bi polyhedra share corners, edges and faces with one another and form isolated groups. All the bonds between cations and anions together form sheets.
Volume 24.95 Å³/atom. Energy +12.5 meV/atom above DFT's lowest, where the learned potential had +9.2 above its own lowest of these.
On the final k-mesh, 3×2×2, the largest force is 0.028 eV/Å.
The gap is 3.64 eV, and the smallest direct one 3.64 eV.
The valence top lies at k = (0.000, 0.500, 0.500) in the calculated cell's axes, and is 78% Cl p and 20% Bi s. Its inverse masses along x, y and z are 0.10, 0.04 and 0.18 per electron mass.
The conduction bottom lies at k = (0.000, 0.500, 0.000) in the calculated cell's axes, and is 71% Bi p, 20% Cl p and 6% Cl s. Its inverse masses along x, y and z are 0.73, 0.12 and 0.05 per electron mass.
The relaxation and the bands in r²SCAN+rVV10 took 9766 s on 60 CPU cores (Intel(R) Xeon(R) Processor), not counting earlier runs of it.
In our DFT code, on that code's own k-mesh, r²SCAN without rVV10 gives a gap of 3.67 eV and the hybrid with 30.7% exact exchange 5.58 eV. That share is 1/ε∞, with ε∞ = 3.25 from r²SCAN's linear response for F1-1, since this one's own ε∞ wasn't calculated. Adding the shift gives 5.55 eV.

S458, an ordered state, has 56 atoms in the cell that was calculated.
Its relaxation, from the learned potential's structure, with the volume in Å³/atom, the pressure in GPa, the largest force in eV/Å and the energy in meV/atom above the last step's:
25.347 +0.89 0.461 +14.44
25.764 +0.66 0.458 +14.56
25.369 +0.26 0.163 +12.18
25.362 +0.10 0.107 +11.68
25.377 +0.05 0.094 +11.36
25.358 +0.01 0.119 +11.10
25.333 +0.01 0.161 +10.86
25.302 +0.01 0.150 +10.59
25.267 +0.01 0.202 +10.31
25.232 +0.03 0.231 +10.04
25.205 +0.04 0.248 +9.68
25.179 +0.04 0.290 +9.29
25.156 +0.06 0.396 +8.85
25.129 +0.07 0.522 +8.45
25.092 +0.14 0.623 +8.02
25.063 +0.09 0.689 +7.54
24.999 +0.28 0.562 +6.12
25.035 +0.21 0.706 +5.49
25.082 +0.12 0.674 +4.23
25.030 +0.02 0.376 +3.35
24.878 +0.07 0.322 +2.60
24.952 +0.19 0.337 +2.23
24.998 +0.07 0.311 +1.81
24.851 +0.23 0.366 +1.74
24.888 +0.10 0.181 +1.11
24.888 +0.09 0.179 +0.88
25.330 -0.15 0.174 +1.20
24.859 +0.09 0.061 +0.09
24.870 +0.08 0.029 0.00
Relaxed:
P1; a 10.553, b 12.968, c 13.006, α 61.5, β 66.4, γ 89.9
Al 0.550 0.875 0.560
Al 0.879 0.873 0.560
Al 0.985 0.610 0.696
Al 0.312 0.613 0.692
Al 0.397 0.343 0.831
Al 0.594 0.669 0.156
Al 0.679 0.400 0.295
Al 0.006 0.403 0.291
Al 0.112 0.140 0.427
Al 0.441 0.138 0.428
Bi 0.734 0.310 0.859
Bi 0.806 0.979 0.009
Bi 0.186 0.034 0.978
Bi 0.257 0.703 0.129
Cl 0.712 0.751 0.227
Cl 0.314 0.071 0.352
Cl 0.066 0.788 0.494
Cl 0.295 0.172 0.040
Cl 0.589 0.079 0.080
Cl 0.432 0.789 0.490
Cl 0.803 0.467 0.373
Cl 0.751 0.806 0.484
Cl 0.494 0.522 0.629
Cl 0.403 0.747 0.237
Cl 0.070 0.823 0.215
Cl 0.872 0.519 0.628
Cl 0.240 0.207 0.504
Cl 0.188 0.546 0.614
Cl 0.922 0.191 0.772
Cl 0.119 0.494 0.360
Cl 0.497 0.491 0.359
Cl 0.279 0.262 0.760
Cl 0.677 0.942 0.635
Cl 0.588 0.266 0.751
Cl 0.402 0.934 0.907
Cl 0.559 0.224 0.497
Cl 0.925 0.225 0.493
Cl 0.696 0.840 0.947
Cl 0.117 0.689 0.762
Cl 0.058 0.926 0.899
Cl 0.774 0.579 0.093
Cl 0.996 0.961 0.629
Cl 0.361 0.960 0.628
Cl 0.103 0.573 0.084
Cl 0.518 0.416 0.910
Cl 0.473 0.596 0.078
Cl 0.196 0.319 0.226
Cl 0.432 0.697 0.762
Cl 0.795 0.694 0.761
Cl 0.559 0.315 0.226
Cl 0.933 0.086 0.089
Cl 0.874 0.324 0.226
Cl 0.630 0.052 0.360
Cl 0.888 0.440 0.904
Cl 0.217 0.434 0.895
Cl 0.995 0.051 0.359
Al has 6 Cl at 2.30–2.35 Å; Bi has 6 Cl at 2.67–2.80 Å.
By those neighbours, the Al polyhedra share edges with one another and form chains; the Bi polyhedra share edges with one another and form isolated groups. All the bonds between cations and anions together form sheets.

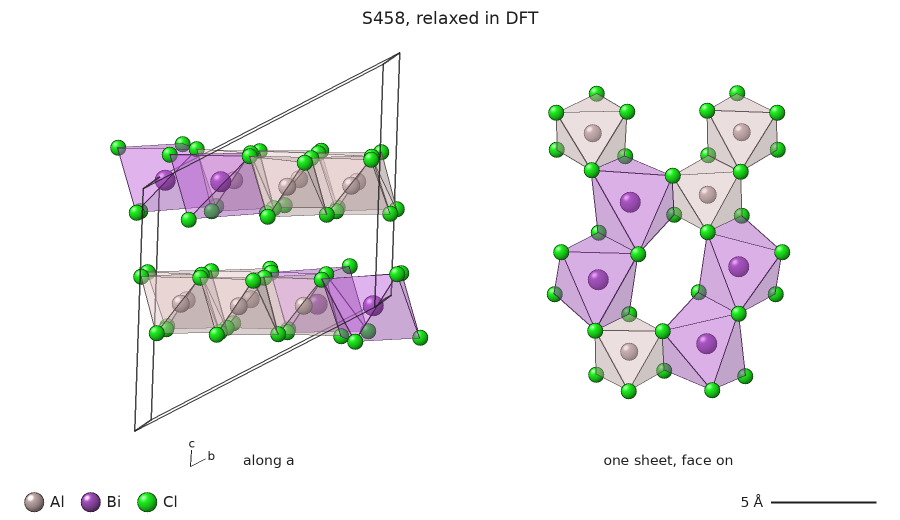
S458, relaxed in DFT, seen along a (left) and as one sheet, face on (right), with its conventional cell outlined. Polyhedra are drawn round Al and Bi.

Volume 24.87 Å³/atom. Energy +3.0 meV/atom above DFT's lowest, where the learned potential had +9.3 above its own lowest of these.
On the final k-mesh, 3×2×3, the largest force is 0.027 eV/Å.
The gap is 3.90 eV, and the smallest direct one 3.95 eV.
The valence top lies at k = (0.333, 0.500, 0.333) in the calculated cell's axes, and is 73% Cl p and 26% Bi s. Its inverse masses along x, y and z are 0.11, 0.21 and 0.05 per electron mass.
The conduction bottom lies at k = (0.000, 0.500, 0.000) in the calculated cell's axes, and is 70% Bi p, 21% Cl p and 7% Cl s. Its inverse masses along x, y and z are 0.71, 0.07 and 0.12 per electron mass.
The relaxation and the bands in r²SCAN+rVV10 took 3130 s on 60 CPU cores (Intel(R) Xeon(R) Processor), not counting earlier runs of it.
In our DFT code, on that code's own k-mesh, r²SCAN without rVV10 gives a gap of 3.90 eV and the hybrid with 30.7% exact exchange 5.76 eV. That share is 1/ε∞, with ε∞ = 3.25 from r²SCAN's linear response for F1-1, since this one's own ε∞ wasn't calculated. Adding the shift gives 5.76 eV.
The density of states per eV and atom, smeared by 0.1 eV, against the energy in eV from the valence top. An orbital's share counts only what lies in the atoms' spheres. Energies with no states are left out. Columns: total, Al s, Al p, Cl p, Bi s, Bi p.
-6.0: 0.02 0.00 0.00 0.00 0.00 0.00
-5.8: 0.14 0.02 0.00 0.03 0.00 0.00
-5.6: 0.26 0.04 0.00 0.06 0.00 0.00
-5.4: 0.24 0.03 0.00 0.06 0.00 0.00
-5.2: 0.17 0.02 0.00 0.04 0.00 0.00
-5.0: 0.28 0.03 0.00 0.07 0.00 0.00
-4.8: 0.41 0.05 0.00 0.10 0.00 0.00
-4.6: 0.26 0.03 0.00 0.07 0.00 0.00
-4.4: 0.10 0.00 0.00 0.03 0.00 0.00
-4.2: 0.59 0.00 0.03 0.18 0.00 0.01
-4.0: 0.75 0.00 0.03 0.22 0.00 0.02
-3.8: 0.82 0.00 0.03 0.24 0.00 0.03
-3.6: 0.82 0.00 0.02 0.25 0.00 0.04
-3.4: 0.89 0.00 0.02 0.28 0.00 0.03
-3.2: 0.76 0.00 0.02 0.24 0.00 0.03
-3.0: 0.64 0.00 0.02 0.21 0.00 0.02
-2.8: 0.62 0.00 0.01 0.21 0.00 0.02
-2.6: 0.53 0.00 0.01 0.18 0.00 0.02
-2.4: 0.59 0.00 0.01 0.21 0.00 0.01
-2.2: 0.79 0.00 0.01 0.29 0.00 0.01
-2.0: 0.96 0.00 0.01 0.36 0.00 0.01
-1.8: 1.30 0.00 0.01 0.51 0.00 0.01
-1.6: 1.47 0.00 0.01 0.59 0.00 0.00
-1.4: 1.59 0.00 0.01 0.66 0.00 0.00
-1.2: 1.72 0.00 0.01 0.72 0.00 0.00
-1.0: 1.58 0.00 0.01 0.67 0.00 0.00
-0.8: 1.51 0.00 0.00 0.66 0.00 0.00
-0.6: 1.54 0.00 0.00 0.69 0.00 0.00
-0.4: 0.47 0.00 0.00 0.21 0.00 0.00
-0.2: 0.38 0.00 0.00 0.15 0.05 0.00
0.0: 0.31 0.00 0.00 0.13 0.04 0.00
0.2: 0.01 0.00 0.00 0.01 0.00 0.00
3.8: 0.04 0.00 0.00 0.00 0.00 0.02
4.0: 0.17 0.00 0.00 0.02 0.00 0.07
4.2: 0.22 0.00 0.00 0.03 0.00 0.09
4.4: 0.36 0.00 0.00 0.05 0.00 0.14
4.6: 0.26 0.00 0.00 0.04 0.00 0.10
4.8: 0.16 0.00 0.00 0.02 0.00 0.06
5.0: 0.54 0.00 0.00 0.08 0.00 0.22
5.2: 0.21 0.00 0.00 0.03 0.00 0.08
5.4: 0.10 0.00 0.00 0.02 0.00 0.04
5.6: 0.11 0.01 0.00 0.02 0.00 0.03
5.8: 0.40 0.10 0.00 0.06 0.00 0.01
6.0: 0.43 0.11 0.00 0.06 0.00 0.01
6.2: 0.49 0.12 0.00 0.07 0.00 0.01
6.4: 0.35 0.09 0.00 0.05 0.00 0.00
6.6: 0.07 0.02 0.00 0.01 0.00 0.00
7.6: 0.06 0.00 0.01 0.00 0.00 0.00
7.8: 0.28 0.00 0.03 0.01 0.00 0.00
8.0: 0.51 0.00 0.05 0.02 0.00 0.00
8.2: 0.65 0.00 0.06 0.03 0.00 0.00
8.4: 0.74 0.00 0.06 0.03 0.00 0.01
8.6: 0.84 0.00 0.07 0.04 0.00 0.01
8.8: 0.88 0.00 0.07 0.05 0.00 0.01
9.0: 0.96 0.00 0.07 0.06 0.00 0.01
9.2: 0.96 0.00 0.07 0.06 0.00 0.01
9.4: 0.96 0.00 0.07 0.06 0.00 0.01
9.6: 0.93 0.00 0.06 0.06 0.00 0.01

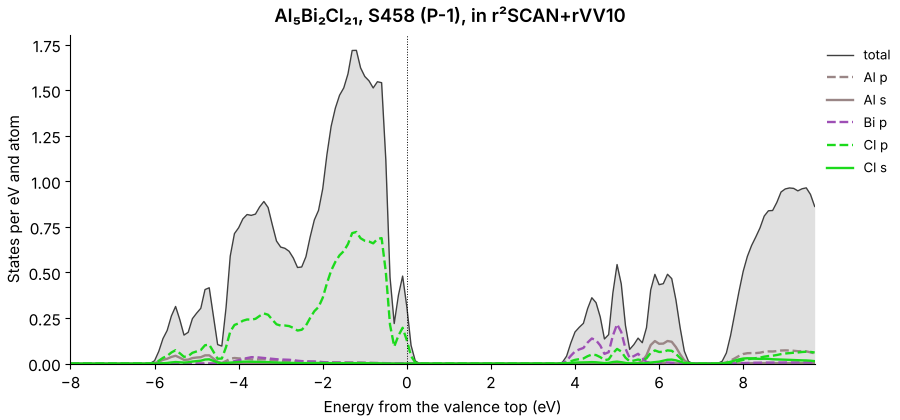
Density of states of S458, smeared by 0.1 eV. The gap on the k-mesh is 3.90 eV. The valence top has most weight on Cl p, and the conduction bottom on Bi p. No bands along a path were calculated for this cell of 56 atoms.

S465, an ordered state, has 56 atoms in the cell that was calculated.
Relaxed:
P1; a 10.562, b 10.697, c 15.582, α 78.0, β 72.7, γ 60.5
Al 0.920 0.679 0.889
Al 0.670 0.029 0.240
Al 0.589 0.770 0.376
Al 0.412 0.246 0.625
Al 0.348 0.975 0.754
Al 0.027 0.365 0.137
Al 0.834 0.513 0.503
Al 0.731 0.255 0.627
Al 0.267 0.763 0.379
Al 0.166 0.506 0.502
Bi 0.986 0.980 0.773
Bi 0.018 0.035 0.233
Bi 0.540 0.624 0.902
Bi 0.497 0.307 0.051
Cl 0.698 0.184 0.777
Cl 0.046 0.455 0.899
Cl 0.736 0.347 0.940
Cl 0.935 0.757 0.747
Cl 0.999 0.794 0.941
Cl 0.086 0.151 0.789
Cl 0.433 0.203 0.238
Cl 0.840 0.599 0.353
Cl 0.521 0.605 0.354
Cl 0.622 0.847 0.224
Cl 0.629 0.957 0.393
Cl 0.721 0.199 0.277
Cl 0.160 0.418 0.651
Cl 0.585 0.805 0.728
Cl 0.277 0.816 0.717
Cl 0.363 0.069 0.604
Cl 0.391 0.158 0.775
Cl 0.477 0.412 0.651
Cl 0.802 0.504 0.140
Cl 0.302 0.837 0.228
Cl 0.930 0.849 0.223
Cl 0.103 0.180 0.063
Cl 0.055 0.256 0.273
Cl 0.162 0.474 0.104
Cl 0.586 0.690 0.527
Cl 0.985 0.075 0.604
Cl 0.670 0.096 0.588
Cl 0.780 0.338 0.478
Cl 0.792 0.425 0.653
Cl 0.910 0.665 0.536
Cl 0.307 0.900 0.906
Cl 0.749 0.076 0.088
Cl 0.470 0.135 0.985
Cl 0.389 0.500 0.892
Cl 0.431 0.618 0.070
Cl 0.687 0.761 0.954
Cl 0.015 0.944 0.403
Cl 0.414 0.331 0.475
Cl 0.089 0.355 0.470
Cl 0.206 0.595 0.352
Cl 0.218 0.682 0.529
Cl 0.332 0.922 0.413
Al has 4 or 6 Cl at 2.09–2.43 Å; Bi has 4 to 6 Cl at 2.45–2.95 Å (uncounted ones from 2.99).
By those neighbours, the Al polyhedra share edges with one another and form isolated groups and chains; the Bi polyhedra share corners with one another and form isolated groups. All the bonds between cations and anions together form sheets.
Volume 26.06 Å³/atom. Energy +16.3 meV/atom above DFT's lowest, where the learned potential had +9.8 above its own lowest of these.
On the final k-mesh, 3×3×2, the largest force is 0.029 eV/Å.
The gap is 4.02 eV, and the smallest direct one 4.03 eV.
The valence top lies at k = (0.000, 0.333, 0.500) in the calculated cell's axes, and is 81% Cl p and 16% Bi s. Its inverse masses along x, y and z are 0.20, 0.11 and 0.03 per electron mass.
The conduction bottom lies at k = (0.000, 0.000, 0.500) in the calculated cell's axes, and is 68% Bi p, 24% Cl p and 4% Cl s. Its inverse masses along x, y and z are 0.33, 0.02 and 0.05 per electron mass.
The relaxation and the bands in r²SCAN+rVV10 took 5492 s on 60 CPU cores (Intel(R) Xeon(R) Processor).
In our DFT code, on that code's own k-mesh, r²SCAN without rVV10 gives a gap of 4.05 eV and the hybrid with 30.7% exact exchange 6.05 eV. That share is 1/ε∞, with ε∞ = 3.25 from r²SCAN's linear response for F1-1, since this one's own ε∞ wasn't calculated. Adding the shift gives 6.02 eV.

S466, an ordered state of polymorph S457, has 56 atoms in the cell that was calculated.
Relaxed:
P1; a 10.346, b 12.141, c 12.565, α 111.3, β 106.2, γ 92.1
Al 0.478 0.393 0.696
Al 0.688 0.659 0.841
Al 0.923 0.136 0.558
Al 0.148 0.399 0.701
Al 0.372 0.868 0.435
Al 0.591 0.134 0.559
Al 0.823 0.611 0.311
Al 0.042 0.873 0.438
Al 0.289 0.335 0.170
Al 0.492 0.607 0.309
Bi 0.714 0.973 0.944
Bi 0.924 0.314 0.163
Bi 0.077 0.706 0.880
Bi 0.298 0.010 0.022
Cl 0.457 0.026 0.620
Cl 0.854 0.164 0.932
Cl 0.775 0.043 0.621
Cl 0.542 0.763 0.496
Cl 0.523 0.766 0.785
Cl 0.098 0.432 0.113
Cl 0.904 0.770 0.498
Cl 0.167 0.867 0.796
Cl 0.227 0.786 0.507
Cl 0.990 0.508 0.376
Cl 0.998 0.527 0.659
Cl 0.492 0.067 0.922
Cl 0.359 0.491 0.361
Cl 0.622 0.507 0.650
Cl 0.679 0.523 0.380
Cl 0.457 0.229 0.217
Cl 0.423 0.243 0.505
Cl 0.828 0.765 0.777
Cl 0.776 0.110 0.171
Cl 0.057 0.252 0.505
Cl 0.158 0.233 0.240
Cl 0.067 0.934 0.055
Cl 0.873 0.978 0.374
Cl 0.297 0.487 0.636
Cl 0.369 0.810 0.035
Cl 0.506 0.976 0.372
Cl 0.744 0.805 0.037
Cl 0.221 0.526 0.898
Cl 0.316 0.709 0.251
Cl 0.735 0.221 0.490
Cl 0.552 0.542 0.888
Cl 0.962 0.715 0.253
Cl 0.879 0.578 0.913
Cl 0.648 0.286 0.749
Cl 0.751 0.462 0.117
Cl 0.189 0.957 0.368
Cl 0.997 0.290 0.745
Cl 0.420 0.454 0.120
Cl 0.327 0.294 0.750
Cl 0.096 0.035 0.620
Cl 0.207 0.201 0.972
Cl 0.637 0.702 0.248
Al has 6 Cl at 2.27–2.41 Å; Bi has 5 to 7 Cl at 2.60–3.04 Å.
By those neighbours, the Al polyhedra share edges with one another and form chains; the Bi polyhedra share corners, edges and faces with one another and form isolated groups. All the bonds between cations and anions together form sheets.
Volume 24.93 Å³/atom. Energy +12.5 meV/atom above DFT's lowest, where the learned potential had +9.8 above its own lowest of these.
On the final k-mesh, 3×2×2, the largest force is 0.025 eV/Å.
The gap is 3.64 eV, and the smallest direct one 3.65 eV.
The valence top lies at k = (0.000, 0.500, 0.500) in the calculated cell's axes, and is 78% Cl p and 20% Bi s. Its inverse masses along x, y and z are 0.10, 0.04 and 0.18 per electron mass.
The conduction bottom lies at k = (0.000, 0.500, 0.000) in the calculated cell's axes, and is 70% Bi p, 20% Cl p and 6% Cl s. Its inverse masses along x, y and z are 0.62, 0.12 and 0.06 per electron mass.
The relaxation and the bands in r²SCAN+rVV10 took 5221 s on 60 CPU cores (Intel(R) Xeon(R) Processor).
In our DFT code, on that code's own k-mesh, r²SCAN without rVV10 gives a gap of 3.67 eV and the hybrid with 30.7% exact exchange 5.58 eV. That share is 1/ε∞, with ε∞ = 3.25 from r²SCAN's linear response for F1-1, since this one's own ε∞ wasn't calculated. Adding the shift gives 5.55 eV.

S467, an ordered state, has 56 atoms in the cell that was calculated.
Relaxed:
P1; a 10.539, b 12.459, c 12.840, α 65.6, β 68.1, γ 87.1
Al 0.886 0.750 0.882
Al 0.213 0.773 0.876
Al 0.228 0.943 0.289
Al 0.554 0.950 0.284
Al 0.763 0.007 0.751
Al 0.757 0.217 0.147
Al 0.969 0.249 0.628
Al 0.345 0.515 0.995
Al 0.668 0.494 0.002
Al 0.662 0.678 0.420
Bi 0.427 0.076 0.719
Bi 0.114 0.232 0.133
Bi 0.365 0.433 0.535
Bi 0.020 0.639 0.454
Cl 0.314 0.877 0.942
Cl 0.089 0.679 0.812
Cl 0.408 0.685 0.808
Cl 0.279 0.932 0.681
Cl 0.000 0.835 0.958
Cl 0.159 0.608 0.066
Cl 0.666 0.058 0.342
Cl 0.428 0.862 0.218
Cl 0.742 0.851 0.231
Cl 0.638 0.114 0.090
Cl 0.357 0.040 0.344
Cl 0.482 0.789 0.476
Cl 0.906 0.106 0.812
Cl 0.644 0.944 0.669
Cl 0.949 0.915 0.688
Cl 0.864 0.177 0.549
Cl 0.598 0.116 0.818
Cl 0.696 0.851 0.941
Cl 0.259 0.355 0.191
Cl 0.948 0.129 0.074
Cl 0.301 0.086 0.084
Cl 0.236 0.429 0.918
Cl 0.868 0.302 0.227
Cl 0.042 0.040 0.352
Cl 0.535 0.508 0.608
Cl 0.183 0.252 0.530
Cl 0.548 0.256 0.498
Cl 0.555 0.606 0.329
Cl 0.158 0.513 0.649
Cl 0.276 0.240 0.774
Cl 0.792 0.585 0.068
Cl 0.541 0.429 0.921
Cl 0.839 0.379 0.951
Cl 0.778 0.654 0.810
Cl 0.481 0.591 0.063
Cl 0.580 0.330 0.193
Cl 0.153 0.797 0.486
Cl 0.853 0.586 0.352
Cl 0.227 0.550 0.347
Cl 0.101 0.832 0.242
Cl 0.765 0.736 0.518
Cl 0.871 0.397 0.646
Al has 4 or 6 Cl at 2.12–2.50 Å; Bi has 5 or 6 Cl at 2.55–3.02 Å (uncounted ones from 3.07).
By those neighbours, the Al polyhedra share edges with one another and form chains; the Bi polyhedra share edges with one another and form isolated groups. All the bonds between cations and anions together form sheets.
Volume 25.26 Å³/atom. Energy +13.1 meV/atom above DFT's lowest, where the learned potential had +9.9 above its own lowest of these.
On the final k-mesh, 3×2×2, the largest force is 0.022 eV/Å.
The gap is 3.71 eV, and the smallest direct one 3.76 eV.
The valence top lies at k = (0.333, 0.500, 0.000) in the calculated cell's axes, and is 76% Cl p and 23% Bi s. Its inverse masses along x, y and z are 0.27, 0.20 and 0.11 per electron mass.
The conduction bottom lies at k = (0.000, 0.000, 0.500) in the calculated cell's axes, and is 71% Bi p, 20% Cl p and 6% Cl s. Its inverse masses along x, y and z are 0.51, -0.01 and 0.14 per electron mass.
The relaxation and the bands in r²SCAN+rVV10 took 3062 s on 60 CPU cores (Intel(R) Xeon(R) Processor).
In our DFT code, on that code's own k-mesh, r²SCAN without rVV10 gives a gap of 3.71 eV and the hybrid with 30.7% exact exchange 5.61 eV. That share is 1/ε∞, with ε∞ = 3.25 from r²SCAN's linear response for F1-1, since this one's own ε∞ wasn't calculated. Adding the shift gives 5.61 eV.

S477, an ordered state, has 28 atoms in the cell that was calculated.
Relaxed:
P1; a 9.391, b 9.557, c 9.835, α 101.6, β 90.7, γ 113.9
Al 0.024 0.872 0.610
Al 0.574 0.268 0.494
Al 0.973 0.136 0.228
Al 0.525 0.531 0.102
Al 0.374 0.698 0.851
Bi 0.869 0.174 0.662
Bi 0.673 0.218 0.052
Cl 0.984 0.727 0.753
Cl 0.062 0.997 0.097
Cl 0.383 0.912 0.983
Cl 0.415 0.291 0.984
Cl 0.400 0.607 0.249
Cl 0.746 0.546 0.189
Cl 0.590 0.675 0.941
Cl 0.799 0.869 0.527
Cl 0.125 0.115 0.735
Cl 0.091 0.226 0.436
Cl 0.395 0.709 0.643
Cl 0.475 0.391 0.630
Cl 0.760 0.023 0.864
Cl 0.721 0.015 0.228
Cl 0.986 0.342 0.152
Cl 0.781 0.375 0.855
Cl 0.145 0.837 0.439
Cl 0.183 0.496 0.885
Cl 0.458 0.194 0.287
Cl 0.558 0.058 0.566
Cl 0.824 0.388 0.492
Al has 4 Cl at 2.08–2.30 Å; Bi has 7 or 8 Cl at 2.64–3.07 Å.
By those neighbours, the Al polyhedra share corners with one another and form isolated groups; the Bi polyhedra share edges with one another and form isolated groups. All the bonds between cations and anions together form sheets.
Volume 28.07 Å³/atom. Energy +22.9 meV/atom above DFT's lowest, where the learned potential had +12.4 above its own lowest of these.
On the final k-mesh, 3×3×3, the largest force is 0.016 eV/Å.
The gap is 3.45 eV, and the smallest direct one 3.48 eV.
The valence top lies at X, and is 99% Cl p. Its inverse masses along x, y and z are 0.18, 0.28 and 0.14 per electron mass.
The conduction bottom lies at Z, and is 72% Bi p, 20% Cl p and 5% Cl s. Its inverse masses along x, y and z are 0.34, 0.51 and 0.60 per electron mass.
The relaxation and the bands in r²SCAN+rVV10 took 15.22 CPU core-hours.
In our DFT code, on that code's own k-mesh, r²SCAN without rVV10 gives a gap of 3.47 eV and the hybrid with 34.0% exact exchange 5.88 eV. That share is 1/ε∞, with ε∞ = 2.94 from r²SCAN's linear response for this state. Adding the shift gives 5.87 eV.
The r²SCAN and hybrid runs together took 2.4 CPU core-hours.

S503, an ordered state, has 28 atoms in the cell that was calculated.
Relaxed:
P1; a 7.215, b 9.848, c 11.931, α 91.2, β 95.6, γ 107.5
Al 0.307 0.106 0.219
Al 0.720 0.024 0.701
Al 0.753 0.736 0.490
Al 0.023 0.541 0.120
Al 0.230 0.513 0.759
Bi 0.345 0.394 0.419
Bi 0.342 0.836 0.960
Cl 0.317 0.197 0.542
Cl 0.567 0.857 0.560
Cl 0.186 0.530 0.576
Cl 0.563 0.287 0.281
Cl 0.332 0.917 0.286
Cl 0.070 0.179 0.271
Cl 0.660 0.942 0.067
Cl 0.323 0.584 0.073
Cl 0.269 0.097 0.037
Cl 0.818 0.212 0.617
Cl 0.923 0.952 0.801
Cl 0.466 0.030 0.786
Cl 0.046 0.850 0.525
Cl 0.677 0.530 0.568
Cl 0.621 0.682 0.322
Cl 0.047 0.537 0.302
Cl 0.836 0.352 0.040
Cl 0.958 0.733 0.072
Cl 0.256 0.321 0.816
Cl 0.010 0.595 0.813
Cl 0.504 0.680 0.821
Al has 4 Cl at 2.07–2.28 Å; Bi has 5 Cl at 2.42–2.92 Å.
By those neighbours, the Al polyhedra share corners with one another and form isolated groups; no two Bi share an anion. All the bonds between cations and anions together form chains.
Volume 28.71 Å³/atom. Energy +32.6 meV/atom above DFT's lowest, where the learned potential had +16.7 above its own lowest of these.
On the final k-mesh, 4×3×2, the largest force is 0.014 eV/Å.
The gap is 3.81 eV, and the smallest direct one 3.83 eV.
The valence top lies at Γ, and is 99% Cl p. Its inverse masses along x, y and z are 0.41, 0.07 and 0.10 per electron mass.
The conduction bottom lies at T_2, and is 73% Bi p, 21% Cl p and 4% Cl s. Its inverse masses along x, y and z are 0.00, 0.04 and 0.17 per electron mass.
The relaxation and the bands in r²SCAN+rVV10 took 896 s on 60 CPU cores (Intel(R) Xeon(R) Processor).
In our DFT code, on that code's own k-mesh, r²SCAN without rVV10 gives a gap of 3.82 eV and the hybrid with 30.7% exact exchange 6.04 eV. That share is 1/ε∞, with ε∞ = 3.25 from r²SCAN's linear response for F1-1, since this one's own ε∞ wasn't calculated. Adding the shift gives 6.03 eV.

S504, an ordered state, has 28 atoms in the cell that was calculated.
Relaxed:
P1; a 6.707, b 9.604, c 13.605, α 78.5, β 77.7, γ 70.7
Al 0.328 0.847 0.054
Al 0.893 0.089 0.599
Al 0.892 0.645 0.757
Al 0.033 0.304 0.715
Al 0.784 0.694 0.341
Bi 0.227 0.412 0.195
Bi 0.865 0.135 0.184
Cl 0.569 0.922 0.959
Cl 0.136 0.527 0.641
Cl 0.579 0.598 0.450
Cl 0.606 0.173 0.541
Cl 0.040 0.280 0.555
Cl 0.696 0.930 0.348
Cl 0.045 0.656 0.872
Cl 0.810 0.656 0.186
Cl 0.408 0.611 0.042
Cl 0.283 0.204 0.799
Cl 0.529 0.212 0.085
Cl 0.002 0.339 0.062
Cl 0.115 0.583 0.364
Cl 0.013 0.967 0.014
Cl 0.742 0.456 0.800
Cl 0.567 0.339 0.290
Cl 0.136 0.902 0.551
Cl 0.868 0.108 0.760
Cl 0.277 0.884 0.210
Cl 0.657 0.830 0.700
Cl 0.091 0.204 0.317
Al has 4 or 5 Cl at 2.08–2.42 Å; Bi has 7 Cl at 2.58–3.04 Å.
By those neighbours, the Al polyhedra share edges with one another and form isolated groups; the Bi polyhedra share edges with one another and form chains. All the bonds between cations and anions together form isolated groups and sheets.
Volume 28.57 Å³/atom. Energy +30.0 meV/atom above DFT's lowest, where the learned potential had +16.7 above its own lowest of these.
On the final k-mesh, 4×3×2, the largest force is 0.024 eV/Å.
The gap is 3.60 eV, and direct to within 0.005 eV.
The valence top lies at Y, and is 98% Cl p. Its inverse masses along x, y and z are 0.20, 0.08 and 0.01 per electron mass.
The conduction bottom lies at X, and is 74% Bi p, 18% Cl p and 7% Cl s. Its inverse masses along x, y and z are 1.14, 0.04 and 0.09 per electron mass.
The relaxation and the bands in r²SCAN+rVV10 took 1035 s on 60 CPU cores (Intel(R) Xeon(R) Processor).
In our DFT code, on that code's own k-mesh, r²SCAN without rVV10 gives a gap of 3.62 eV and the hybrid with 30.7% exact exchange 5.74 eV. That share is 1/ε∞, with ε∞ = 3.25 from r²SCAN's linear response for F1-1, since this one's own ε∞ wasn't calculated. Adding the shift gives 5.73 eV.

S515, an ordered state, has 56 atoms in the cell that was calculated.
Relaxed:
P1; a 9.370, b 9.698, c 18.488, α 86.3, β 79.5, γ 85.3
Al 0.227 0.785 0.867
Al 0.342 0.701 0.528
Al 0.825 0.713 0.926
Al 0.889 0.188 0.698
Al 0.550 0.924 0.637
Al 0.733 0.243 0.354
Al 0.940 0.161 0.031
Al 0.319 0.219 0.426
Al 0.383 0.689 0.207
Al 0.060 0.421 0.133
Bi 0.475 0.100 0.826
Bi 0.031 0.468 0.567
Bi 0.971 0.573 0.327
Bi 0.532 0.952 0.064
Cl 0.576 0.813 0.736
Cl 0.124 0.738 0.505
Cl 0.335 0.321 0.826
Cl 0.337 0.859 0.612
Cl 0.201 0.164 0.531
Cl 0.194 0.001 0.829
Cl 0.043 0.744 0.960
Cl 0.222 0.651 0.784
Cl 0.902 0.233 0.928
Cl 0.341 0.505 0.590
Cl 0.073 0.301 0.704
Cl 0.758 0.921 0.895
Cl 0.925 0.973 0.698
Cl 0.847 0.571 0.845
Cl 0.878 0.612 0.657
Cl 0.712 0.911 0.544
Cl 0.495 0.161 0.963
Cl 0.823 0.273 0.595
Cl 0.714 0.259 0.785
Cl 0.410 0.781 0.921
Cl 0.480 0.134 0.668
Cl 0.097 0.303 0.229
Cl 0.860 0.336 0.105
Cl 0.844 0.801 0.331
Cl 0.150 0.086 0.044
Cl 0.699 0.654 0.030
Cl 0.716 0.462 0.314
Cl 0.546 0.234 0.450
Cl 0.702 0.120 0.271
Cl 0.504 0.725 0.437
Cl 0.809 0.992 0.085
Cl 0.573 0.802 0.204
Cl 0.250 0.432 0.401
Cl 0.428 0.475 0.200
Cl 0.323 0.080 0.345
Cl 0.432 0.131 0.149
Cl 0.218 0.440 0.039
Cl 0.853 0.549 0.471
Cl 0.297 0.782 0.111
Cl 0.220 0.743 0.302
Cl 0.918 0.204 0.404
Cl 0.972 0.624 0.172
Al has 4 Cl at 2.07–2.29 Å; Bi has 3 or 4 Cl at 2.42–2.87 Å (uncounted ones from 2.91).
By those neighbours, the Al polyhedra share corners with one another and form isolated groups; the Bi polyhedra share corners with one another and form isolated groups. All the bonds between cations and anions together form isolated groups and chains.
Volume 29.36 Å³/atom. Energy +36.2 meV/atom above DFT's lowest, where the learned potential had +18.1 above its own lowest of these.
On the final k-mesh, 3×3×2, the largest force is 0.011 eV/Å.
The gap is 3.81 eV, and direct to within 0.005 eV.
The valence top lies at k = (0.000, 0.000, 0.500) in the calculated cell's axes, and is 98% Cl p. Its inverse masses along x, y and z are 0.03, 0.34 and 0.00 per electron mass.
The conduction bottom lies at k = (0.333, 0.000, 0.500) in the calculated cell's axes, and is 73% Bi p, 20% Cl p and 4% Cl s. Its inverse masses along x, y and z are 0.14, 0.03 and 0.03 per electron mass.
The relaxation and the bands in r²SCAN+rVV10 took 47.55 CPU core-hours.
In our DFT code, on that code's own k-mesh, r²SCAN without rVV10 gives a gap of 3.81 eV and the hybrid with 30.7% exact exchange 6.01 eV. That share is 1/ε∞, with ε∞ = 3.25 from r²SCAN's linear response for F1-1, since this one's own ε∞ wasn't calculated. Adding the shift gives 6.02 eV.

S530, an ordered state, has 28 atoms in the cell that was calculated.
Relaxed:
P1; a 7.399, b 7.590, c 16.295, α 83.0, β 85.1, γ 69.9
Al 0.251 0.029 0.534
Al 0.717 0.561 0.373
Al 0.855 0.004 0.683
Al 0.456 0.151 0.079
Al 0.527 0.681 0.891
Bi 0.260 0.157 0.298
Bi 0.458 0.247 0.843
Cl 0.751 0.410 0.490
Cl 0.546 0.486 0.296
Cl 0.106 0.975 0.433
Cl 0.256 0.134 0.993
Cl 0.381 0.929 0.809
Cl 0.158 0.436 0.778
Cl 0.884 0.949 0.814
Cl 0.303 0.576 0.944
Cl 0.703 0.181 0.011
Cl 0.568 0.213 0.672
Cl 0.018 0.086 0.228
Cl 0.347 0.251 0.479
Cl 0.912 0.778 0.613
Cl 0.046 0.171 0.637
Cl 0.624 0.862 0.381
Cl 0.429 0.782 0.596
Cl 0.522 0.920 0.174
Cl 0.699 0.716 0.979
Cl 0.304 0.387 0.150
Cl 0.684 0.482 0.803
Cl 0.012 0.516 0.315
Al has 4 Cl at 2.08–2.27 Å; Bi has 4 Cl at 2.44–2.86 Å (uncounted ones from 2.94).
By those neighbours, the Al polyhedra share corners with one another and form isolated groups; no two Bi share an anion. All the bonds between cations and anions together form chains.
Volume 30.42 Å³/atom. Energy +35.0 meV/atom above DFT's lowest, where the learned potential had +19.7 above its own lowest of these.
On the final k-mesh, 4×4×2, the largest force is 0.014 eV/Å.
The gap is 3.86 eV, and direct to within 0.005 eV.
The valence top lies at 0.5 of the way from Γ to Z, and is 99% Cl p. Its inverse masses along x, y and z are 0.32, 0.12 and 0.01 per electron mass.
The conduction bottom lies at Z, and is 73% Bi p, 19% Cl p and 5% Cl s. Its inverse masses along x, y and z are 0.48, 0.55 and 0.14 per electron mass.
The relaxation and the bands in r²SCAN+rVV10 took 18.8 CPU core-hours.
In our DFT code, on that code's own k-mesh, r²SCAN without rVV10 gives a gap of 3.91 eV and the hybrid with 30.7% exact exchange 6.12 eV. That share is 1/ε∞, with ε∞ = 3.25 from r²SCAN's linear response for F1-1, since this one's own ε∞ wasn't calculated. Adding the shift gives 6.07 eV.

S588, an ordered state, has 28 atoms in the cell that was calculated.
Relaxed:
P1; a 6.613, b 9.312, c 14.370, α 95.6, β 93.2, γ 106.4
Al 0.711 0.180 0.175
Al 0.470 0.300 0.790
Al 0.632 0.554 0.246
Al 0.217 0.886 0.067
Al 0.863 0.610 0.486
Bi 0.684 0.710 0.877
Bi 0.204 0.993 0.600
Cl 0.698 0.617 0.112
Cl 0.493 0.303 0.239
Cl 0.387 0.501 0.754
Cl 0.436 0.649 0.321
Cl 0.799 0.825 0.519
Cl 0.558 0.902 0.805
Cl 0.190 0.139 0.818
Cl 0.358 0.985 0.451
Cl 0.162 0.629 0.555
Cl 0.079 0.210 0.574
Cl 0.511 0.068 0.041
Cl 0.951 0.711 0.765
Cl 0.966 0.958 0.000
Cl 0.711 0.382 0.903
Cl 0.207 0.902 0.212
Cl 0.935 0.599 0.333
Cl 0.973 0.336 0.132
Cl 0.236 0.684 0.992
Cl 0.762 0.031 0.266
Cl 0.605 0.426 0.498
Cl 0.597 0.201 0.673
Al has 4 Cl at 2.07–2.27 Å; Bi has 4 Cl at 2.44–2.89 Å.
By those neighbours, the Al polyhedra share corners with one another and form isolated groups; no two Bi share an anion. All the bonds between cations and anions together form chains.
Volume 30.07 Å³/atom. Energy +47.1 meV/atom above DFT's lowest, where the learned potential had +22.7 above its own lowest of these.
On the final k-mesh, 4×3×2, the largest force is 0.018 eV/Å.
The gap is 4.19 eV, and the smallest direct one 4.23 eV.
The valence top lies at Y, and is 99% Cl p. Its inverse masses along x, y and z are 0.17, 0.22 and 0.08 per electron mass.
The conduction bottom lies at U_2, and is 73% Bi p, 21% Cl p and 4% Cl s. Its inverse masses along x, y and z are 0.06, 0.30 and 0.05 per electron mass.
The relaxation and the bands in r²SCAN+rVV10 took 16.07 CPU core-hours.
In our DFT code, on that code's own k-mesh, r²SCAN without rVV10 gives a gap of 4.21 eV and the hybrid with 37.3% exact exchange 6.93 eV. That share is 1/ε∞, with ε∞ = 2.68 from r²SCAN's linear response for this state. Adding the shift gives 6.91 eV.
The r²SCAN and hybrid runs together took 1.9 CPU core-hours.

S627, an ordered state, has 56 atoms in the cell that was calculated.
Relaxed:
P1; a 9.490, b 11.391, c 15.049, α 93.0, β 100.1, γ 107.9
Al 0.390 0.592 0.778
Al 0.835 0.695 0.651
Al 0.952 0.758 0.462
Al 0.256 0.749 0.387
Al 0.580 0.978 0.194
Al 0.101 0.050 0.897
Al 0.630 0.129 0.603
Al 0.093 0.268 0.535
Al 0.213 0.327 0.339
Al 0.189 0.511 0.973
Bi 0.805 0.887 0.033
Bi 0.461 0.146 0.801
Bi 0.513 0.329 0.201
Bi 0.898 0.550 0.111
Cl 0.514 0.468 0.764
Cl 0.685 0.780 0.687
Cl 0.284 0.408 0.487
Cl 0.943 0.851 0.898
Cl 0.283 0.641 0.659
Cl 0.925 0.596 0.745
Cl 0.049 0.611 0.424
Cl 0.181 0.904 0.426
Cl 0.727 0.568 0.225
Cl 0.463 0.984 0.662
Cl 0.807 0.825 0.375
Cl 0.449 0.741 0.472
Cl 0.550 0.797 0.126
Cl 0.807 0.074 0.173
Cl 0.484 0.744 0.883
Cl 0.014 0.166 0.399
Cl 0.430 0.062 0.116
Cl 0.979 0.830 0.156
Cl 0.236 0.948 0.825
Cl 0.320 0.216 0.935
Cl 0.029 0.840 0.607
Cl 0.694 0.331 0.075
Cl 0.969 0.116 0.798
Cl 0.639 0.082 0.912
Cl 0.781 0.047 0.562
Cl 0.959 0.368 0.574
Cl 0.548 0.975 0.328
Cl 0.189 0.463 0.830
Cl 0.506 0.200 0.502
Cl 0.197 0.175 0.631
Cl 0.268 0.173 0.278
Cl 0.423 0.475 0.314
Cl 0.053 0.094 0.036
Cl 0.759 0.597 0.512
Cl 0.044 0.381 0.253
Cl 0.693 0.291 0.322
Cl 0.982 0.377 0.988
Cl 0.157 0.685 0.003
Cl 0.715 0.266 0.724
Cl 0.230 0.703 0.245
Cl 0.729 0.616 0.989
Cl 0.380 0.493 0.060
Al has 4 or 5 Cl at 2.07–2.53 Å; Bi has 4 to 6 Cl at 2.42–3.01 Å (uncounted ones from 2.92).
By those neighbours, the Al polyhedra share corners and edges with one another and form isolated groups; the Bi polyhedra share corners and edges with one another and form isolated groups. All the bonds between cations and anions together form isolated groups.
Volume 27.04 Å³/atom. Energy +39.6 meV/atom above DFT's lowest, where the learned potential had +24.0 above its own lowest of these.
On the final k-mesh, 3×2×2, the largest force is 0.037 eV/Å.
The gap is 3.45 eV, and direct to within 0.005 eV.
The valence top lies at k = (0.333, 0.500, 0.500) in the calculated cell's axes, and is 99% Cl p. Its inverse masses along x, y and z are 0.00, 0.00 and 0.00 per electron mass.
The conduction bottom lies at k = (0.000, 0.500, 0.500) in the calculated cell's axes, and is 73% Bi p, 19% Cl p and 5% Cl s. Its inverse masses along x, y and z are 0.27, 0.24 and 0.13 per electron mass.
The relaxation and the bands in r²SCAN+rVV10 took 72.85 CPU core-hours.
In our DFT code, on that code's own k-mesh, r²SCAN without rVV10 gives a gap of 3.47 eV and the hybrid with 30.7% exact exchange 5.64 eV. That share is 1/ε∞, with ε∞ = 3.25 from r²SCAN's linear response for F1-1, since this one's own ε∞ wasn't calculated. Adding the shift gives 5.62 eV.

S642, an ordered state, has 56 atoms in the cell that was calculated.
Relaxed:
P1; a 6.456, b 9.492, c 29.256, α 82.4, β 85.6, γ 70.6
Al 0.460 0.794 0.103
Al 0.869 0.727 0.400
Al 0.920 0.436 0.122
Al 0.545 0.094 0.005
Al 0.786 0.445 0.248
Al 0.477 0.829 0.592
Al 0.893 0.642 0.902
Al 0.912 0.475 0.624
Al 0.688 0.136 0.541
Al 0.743 0.370 0.741
Bi 0.067 0.318 0.444
Bi 0.820 0.053 0.309
Bi 0.054 0.222 0.919
Bi 0.791 0.979 0.804
Cl 0.837 0.340 0.069
Cl 0.828 0.688 0.106
Cl 0.163 0.539 0.384
Cl 0.239 0.360 0.145
Cl 0.057 0.241 0.268
Cl 0.368 0.128 0.406
Cl 0.976 0.904 0.414
Cl 0.649 0.061 0.236
Cl 0.509 0.433 0.289
Cl 0.161 0.855 0.292
Cl 0.449 0.033 0.079
Cl 0.794 0.312 0.390
Cl 0.015 0.073 0.508
Cl 0.704 0.635 0.455
Cl 0.891 0.048 0.004
Cl 0.684 0.410 0.179
Cl 0.350 0.697 0.054
Cl 0.479 0.332 0.503
Cl 0.314 0.808 0.169
Cl 0.887 0.634 0.238
Cl 0.657 0.810 0.342
Cl 0.919 0.424 0.556
Cl 0.811 0.727 0.624
Cl 0.135 0.459 0.868
Cl 0.195 0.369 0.661
Cl 0.995 0.151 0.743
Cl 0.237 0.087 0.852
Cl 0.045 0.792 0.919
Cl 0.598 0.953 0.738
Cl 0.461 0.333 0.775
Cl 0.134 0.777 0.789
Cl 0.576 0.945 0.526
Cl 0.698 0.249 0.886
Cl 0.454 0.959 0.963
Cl 0.770 0.519 0.958
Cl 0.695 0.122 0.612
Cl 0.637 0.435 0.667
Cl 0.371 0.665 0.569
Cl 0.348 0.322 0.992
Cl 0.265 0.969 0.636
Cl 0.848 0.538 0.759
Cl 0.635 0.751 0.855
Al has 4 Cl at 2.07–2.28 Å; Bi has 3 or 4 Cl at 2.43–2.89 Å.
By those neighbours, the Al polyhedra share corners with one another and form isolated groups; no two Bi share an anion. All the bonds between cations and anions together form isolated groups.
Volume 29.91 Å³/atom. Energy +48.0 meV/atom above DFT's lowest, where the learned potential had +24.4 above its own lowest of these.
On the final k-mesh, 4×3×1, the largest force is 0.030 eV/Å.
The gap is 3.92 eV, and direct.
The valence top lies at k = (0.000, 0.333, 0.000) in the calculated cell's axes, and is 99% Cl p. Its inverse masses along x, y and z are 0.18, 0.15 and 0.01 per electron mass.
The conduction bottom lies at k = (0.000, 0.333, 0.000) in the calculated cell's axes, and is 73% Bi p, 22% Cl p and 3% Cl s. Its inverse masses along x, y and z are 0.15, 0.12 and 0.00 per electron mass.
The relaxation and the bands in r²SCAN+rVV10 took 41.63 CPU core-hours.
In our DFT code, on that code's own k-mesh, r²SCAN without rVV10 gives a gap of 3.91 eV and the hybrid with 30.7% exact exchange 6.15 eV. That share is 1/ε∞, with ε∞ = 3.25 from r²SCAN's linear response for F1-1, since this one's own ε∞ wasn't calculated. Adding the shift gives 6.16 eV.

S775, an ordered state, has 28 atoms in the cell that was calculated.
Relaxed:
P1; a 6.480, b 9.749, c 14.112, α 90.5, β 98.6, γ 105.9
Al 0.991 0.234 0.158
Al 0.600 0.892 0.459
Al 0.348 0.877 0.804
Al 0.968 0.523 0.763
Al 0.209 0.177 0.917
Bi 0.339 0.607 0.261
Bi 0.826 0.286 0.533
Cl 0.054 0.503 0.910
Cl 0.006 0.758 0.742
Cl 0.935 0.443 0.157
Cl 0.645 0.413 0.703
Cl 0.493 0.080 0.417
Cl 0.739 0.082 0.206
Cl 0.181 0.807 0.232
Cl 0.875 0.975 0.567
Cl 0.106 0.295 0.431
Cl 0.334 0.729 0.491
Cl 0.295 0.968 0.943
Cl 0.322 0.264 0.214
Cl 0.940 0.148 0.003
Cl 0.503 0.633 0.116
Cl 0.031 0.157 0.778
Cl 0.165 0.481 0.661
Cl 0.536 0.739 0.846
Cl 0.493 0.336 0.962
Cl 0.453 0.035 0.710
Cl 0.705 0.475 0.445
Cl 0.725 0.804 0.345
Al has 4 Cl at 2.07–2.28 Å; Bi has 4 Cl at 2.43–2.86 Å.
By those neighbours, the Al polyhedra share corners with one another and form isolated groups; no two Bi share an anion. All the bonds between cations and anions together form chains.
Volume 30.24 Å³/atom. Energy +52.2 meV/atom above DFT's lowest, where the learned potential had +28.2 above its own lowest of these.
On the final k-mesh, 4×3×2, the largest force is 0.011 eV/Å.
The gap is 4.37 eV, and the smallest direct one 4.40 eV.
The valence top lies at V_2, and is 98% Cl p. Its inverse masses along x, y and z are 0.10, 0.10 and 0.03 per electron mass.
The conduction bottom lies at Z, and is 74% Bi p, 21% Cl p and 4% Cl s. Its inverse masses along x, y and z are 0.01, 0.34 and 0.06 per electron mass.
The relaxation and the bands in r²SCAN+rVV10 took 13.92 CPU core-hours.
In our DFT code, on that code's own k-mesh, r²SCAN without rVV10 gives a gap of 4.38 eV and the hybrid with 37.6% exact exchange 7.13 eV. That share is 1/ε∞, with ε∞ = 2.66 from r²SCAN's linear response for this state. Adding the shift gives 7.11 eV.
The r²SCAN and hybrid runs together took 1.78 CPU core-hours.

S931, an ordered state, has 28 atoms in the cell that was calculated.
Relaxed:
P1; a 6.810, b 9.900, c 12.698, α 81.0, β 80.1, γ 85.6
Al 0.302 0.171 0.976
Al 0.166 0.574 0.198
Al 0.604 0.002 0.488
Al 0.671 0.337 0.753
Al 0.826 0.310 0.344
Bi 0.628 0.839 0.125
Bi 0.414 0.669 0.648
Cl 0.090 0.334 0.996
Cl 0.260 0.041 0.870
Cl 0.711 0.870 0.929
Cl 0.186 0.701 0.312
Cl 0.421 0.578 0.077
Cl 0.148 0.354 0.279
Cl 0.610 0.905 0.654
Cl 0.603 0.837 0.399
Cl 0.123 0.794 0.579
Cl 0.790 0.533 0.739
Cl 0.867 0.191 0.684
Cl 0.606 0.264 0.931
Cl 0.358 0.066 0.136
Cl 0.895 0.603 0.129
Cl 0.899 0.976 0.145
Cl 0.727 0.458 0.446
Cl 0.669 0.289 0.222
Cl 0.384 0.160 0.481
Cl 0.899 0.099 0.428
Cl 0.383 0.370 0.699
Cl 0.263 0.676 0.834
Al has 4 Cl at 2.07–2.27 Å; Bi has 3 or 4 Cl at 2.41–2.84 Å.
By those neighbours, the Al polyhedra share corners with one another and form isolated groups; no two Bi share an anion. All the bonds between cations and anions together form isolated groups.
Volume 29.71 Å³/atom. Energy +56.2 meV/atom above DFT's lowest, where the learned potential had +31.7 above its own lowest of these.
On the final k-mesh, 4×3×2, the largest force is 0.042 eV/Å.
The gap is 3.95 eV, and the smallest direct one 3.98 eV.
The valence top lies at Γ, and is 98% Cl p. Its inverse masses along x, y and z are 0.19, 0.16 and 0.04 per electron mass.
The conduction bottom lies at T, and is 73% Bi p, 22% Cl p and 3% Cl s. Its inverse masses along x, y and z are 0.09, 0.04 and 0.03 per electron mass.
The relaxation and the bands in r²SCAN+rVV10 took 11.92 CPU core-hours.
In our DFT code, on that code's own k-mesh, r²SCAN without rVV10 gives a gap of 3.98 eV and the hybrid with 36.9% exact exchange 6.65 eV. That share is 1/ε∞, with ε∞ = 2.71 from r²SCAN's linear response for this state. Adding the shift gives 6.62 eV.
The r²SCAN and hybrid runs together took 4.19 CPU core-hours.
